# The electronic structure of Mn2NiHgO6, state by state

The nominal charges in Mn2NiHgO6 are Mn +4, Ni +2, Hg +2 and O -2. A search with a learned interatomic potential found its low states, of which a few were chosen to stand for the rest. The states were relaxed in DFT (VASP 6.6.1, r²SCAN+rVV10, PAW, a cutoff of 600 eV, no spin-orbit coupling and no U), keeping their symmetry. They were picked by the potential's energies, as the lowest states of the close polymorphs and of some unlike ones, with samples of the orderings, so some low states are left out. The relaxations used a coarser k-mesh than the final energies and bands. Spins started parallel, so other magnetic orders weren't tried here. A structure is given by its space group, its conventional cell in Å and degrees, and one atom of each site, with its Wyckoff position and fractional coordinates. Wave vectors and meshes refer to the primitive cell that was calculated, which isn't always the one printed. An atom's neighbours are those within 1.2 times the distance of its nearest, with each distance scaled by the two atoms' covalent radii, and any within the sum of those radii.

F1-1, one ordering of polymorph F1, has 20 atoms in the cell that was calculated.
Its relaxation, from the learned potential's structure, with the volume in Å³/atom, the pressure in GPa, the largest force in eV/Å and the energy in meV/atom above the last step's:
11.035 +0.13 0.193 +1.11
11.019 -0.06 0.045 +0.10
11.020 +0.02 0.013 0.00
Relaxed:
P-1; a 4.951, b 5.906, c 8.188, α 74.5, β 80.6, γ 73.6
Mn 2i 0.505 0.181 0.343
Mn 2i 0.987 0.358 0.170
Ni 1g 0.000 0.500 0.500
Ni 1b 0.000 0.000 0.500
Hg 2i 0.342 0.817 0.108
O 2i 0.227 0.476 0.274
O 2i 0.715 0.855 0.441
O 2i 0.766 0.337 0.391
O 2i 0.817 0.659 0.045
O 2i 0.763 0.946 0.725
O 2i 0.267 0.802 0.861
Mn has 6 O at 1.84–1.95 Å; Ni has 6 O at 2.02–2.15 Å; Hg has 4 O at 2.12–2.30 Å.
By those neighbours, the Mn polyhedra share edges with one another and form sheets; the Ni polyhedra share edges with one another and form chains; no two Hg share an anion. All the bonds between cations and anions together form a three-dimensional network.

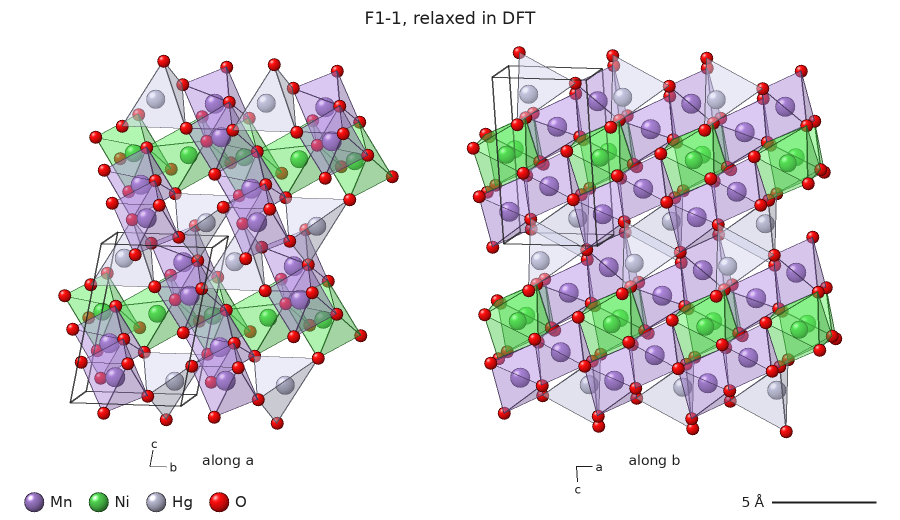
F1-1, relaxed in DFT, seen along a (left) and along b (right), with its conventional cell outlined. Polyhedra are drawn round Mn, Ni and Hg.

Volume 11.02 Å³/atom. Energy +2.2 meV/atom above DFT's lowest, where the learned potential had +3.5 above its own lowest of these.
On the final k-mesh, 5×4×3, the largest force is 0.017 eV/Å.
The gap is 1.13 eV, and the smallest direct one 1.36 eV.
The valence top lies at X in the up spin, and is 52% O p, 38% Ni d and 9% Mn d. Its inverse masses along x, y and z are 0.06, 0.48 and 0.17 per electron mass.
The conduction bottom lies at k = (0.400, 0.500, 0.333) in the calculated cell's axes in the up spin, and is 59% Mn d, 24% O p, 6% O s and 5% Hg s. Its inverse masses along x, y and z are 0.67, 0.97 and 0.56 per electron mass.
The net moment's size is 16.00 μB for the 20 atoms, with O 0.04 to 0.12, Mn 2.79 to 2.84 and Ni 1.67 in the atoms' spheres.
The relaxation and the bands in r²SCAN+rVV10 took 4021 s on 16 CPU cores (Intel(R) Xeon(R) Processor).
The bands nearest the valence top, in eV from it, for the up spin:
Γ: -1.29 -1.15 -0.94 -0.90 -0.61 -0.52 -0.28 -0.06 1.58 1.76 1.90 2.01 2.10 2.47 2.51 2.66
X: -1.30 -1.29 -1.01 -0.92 -0.89 -0.52 -0.24 0.00 1.58 1.82 1.85 2.08 2.35 2.37 2.65 2.68
Y: -1.25 -1.23 -0.99 -0.74 -0.63 -0.47 -0.26 -0.05 1.61 1.85 1.90 2.02 2.23 2.26 2.55 2.58
Z: -1.07 -0.99 -0.97 -0.85 -0.64 -0.53 -0.28 -0.21 1.65 1.67 1.79 2.12 2.23 2.32 2.54 2.56
R: -1.22 -1.15 -1.09 -0.70 -0.64 -0.62 -0.51 -0.23 1.24 1.26 1.77 1.96 2.07 2.18 2.65 2.72
T: -1.21 -1.07 -1.00 -0.92 -0.87 -0.46 -0.35 -0.20 1.49 1.72 1.83 2.14 2.26 2.45 2.62 2.63
U: -1.29 -1.08 -1.04 -0.97 -0.80 -0.41 -0.33 -0.22 1.14 1.55 1.76 1.76 2.13 2.38 2.40 2.64
V: -1.25 -1.04 -0.89 -0.84 -0.75 -0.60 -0.32 -0.04 1.41 1.81 1.89 2.14 2.33 2.38 2.42 2.54
0.5 of the way from Γ to X: -1.33 -1.15 -0.96 -0.93 -0.73 -0.56 -0.33 -0.01 1.65 1.78 1.87 2.07 2.29 2.40 2.63 2.71
0.5 of the way from Y to Γ: -1.27 -1.19 -1.06 -0.72 -0.65 -0.49 -0.27 -0.05 1.62 1.73 1.91 2.05 2.15 2.47 2.50 2.63
0.5 of the way from Γ to Z: -1.17 -1.14 -1.03 -0.86 -0.65 -0.50 -0.26 -0.16 1.63 1.79 1.88 1.99 2.17 2.43 2.55 2.65
0.5 of the way from R to Γ: -1.25 -1.10 -1.03 -0.76 -0.66 -0.58 -0.34 -0.11 1.30 1.72 1.91 1.99 2.02 2.19 2.63 2.75
0.5 of the way from Γ to T: -1.21 -1.16 -1.06 -0.91 -0.69 -0.49 -0.30 -0.15 1.66 1.79 1.79 2.03 2.25 2.42 2.65 2.66
0.5 of the way from U to Γ: -1.28 -1.10 -1.00 -0.78 -0.71 -0.55 -0.27 -0.12 1.45 1.70 1.86 1.93 2.06 2.37 2.51 2.69
0.5 of the way from Γ to V: -1.25 -1.15 -0.94 -0.82 -0.72 -0.53 -0.34 -0.01 1.53 1.81 1.88 2.06 2.19 2.40 2.53 2.70
The bands nearest the valence top, in eV from it, for the down spin:
Γ: -1.39 -1.32 -1.15 -1.10 -0.97 -0.64 -0.59 -0.49 1.28 1.75 1.85 1.91 1.97 1.98 2.11 2.22
X: -1.65 -1.59 -1.48 -1.18 -0.87 -0.61 -0.56 -0.43 1.45 1.75 1.82 1.83 2.01 2.08 2.10 2.16
Y: -1.58 -1.33 -1.31 -1.08 -0.97 -0.58 -0.56 -0.48 1.55 1.69 1.75 1.84 1.97 2.13 2.13 2.25
Z: -1.73 -1.53 -1.10 -1.04 -0.95 -0.64 -0.58 -0.52 1.76 1.83 1.88 1.95 2.04 2.05 2.17 2.22
R: -1.67 -1.37 -1.03 -1.00 -0.87 -0.67 -0.64 -0.51 1.64 1.66 1.73 1.93 1.97 2.00 2.08 2.19
T: -1.43 -1.43 -1.16 -1.08 -0.87 -0.70 -0.64 -0.54 1.67 1.70 1.91 1.95 1.99 2.01 2.16 2.27
U: -1.62 -1.25 -1.07 -0.99 -0.90 -0.65 -0.60 -0.50 1.54 1.66 1.72 1.87 1.92 1.98 2.07 2.19
V: -1.46 -1.45 -1.32 -1.17 -0.90 -0.63 -0.48 -0.47 1.28 1.69 1.79 1.93 1.97 2.04 2.19 2.28
0.5 of the way from Γ to X: -1.48 -1.44 -1.32 -1.13 -0.90 -0.60 -0.57 -0.46 1.38 1.78 1.79 1.92 2.00 2.01 2.10 2.17
0.5 of the way from Y to Γ: -1.45 -1.38 -1.29 -1.08 -0.96 -0.59 -0.58 -0.49 1.39 1.74 1.83 1.85 1.96 2.08 2.14 2.17
0.5 of the way from Γ to Z: -1.57 -1.36 -1.15 -1.06 -1.00 -0.64 -0.57 -0.51 1.56 1.75 1.84 1.96 2.00 2.11 2.13 2.15
0.5 of the way from R to Γ: -1.60 -1.36 -1.10 -1.03 -0.95 -0.66 -0.60 -0.49 1.36 1.65 1.82 1.96 1.99 2.04 2.15 2.19
0.5 of the way from Γ to T: -1.44 -1.29 -1.15 -1.04 -0.97 -0.67 -0.61 -0.51 1.53 1.80 1.86 1.94 2.01 2.03 2.10 2.18
0.5 of the way from U to Γ: -1.57 -1.43 -1.10 -1.06 -0.97 -0.63 -0.59 -0.49 1.44 1.67 1.83 1.88 1.98 2.04 2.12 2.26
0.5 of the way from Γ to V: -1.42 -1.32 -1.26 -1.12 -0.93 -0.62 -0.53 -0.47 1.38 1.73 1.78 1.95 1.96 2.03 2.07 2.22
The density of states per eV and atom, smeared by 0.1 eV, against the energy in eV from the valence top. An orbital's share counts only what lies in the atoms' spheres. Energies with no states are left out. Columns: total, O p, Mn d, Ni d, Hg d, up, down.
-8.0: 0.08 0.03 0.01 0.00 0.02 0.08 0.00
-7.8: 0.20 0.07 0.02 0.00 0.05 0.20 0.00
-7.6: 0.37 0.12 0.03 0.00 0.11 0.26 0.12
-7.4: 0.64 0.20 0.05 0.01 0.20 0.36 0.28
-7.2: 0.56 0.17 0.05 0.00 0.19 0.33 0.23
-7.0: 0.76 0.21 0.05 0.01 0.30 0.35 0.40
-6.8: 0.85 0.23 0.06 0.01 0.34 0.43 0.42
-6.6: 0.80 0.21 0.07 0.01 0.30 0.48 0.32
-6.4: 0.93 0.27 0.09 0.02 0.31 0.54 0.39
-6.2: 0.92 0.27 0.09 0.02 0.31 0.49 0.43
-6.0: 0.86 0.26 0.10 0.03 0.25 0.46 0.40
-5.8: 0.85 0.29 0.12 0.04 0.18 0.50 0.34
-5.6: 0.88 0.32 0.14 0.05 0.16 0.54 0.34
-5.4: 0.87 0.32 0.14 0.05 0.15 0.51 0.35
-5.2: 0.87 0.33 0.13 0.05 0.15 0.47 0.40
-5.0: 0.91 0.35 0.15 0.04 0.16 0.46 0.45
-4.8: 0.90 0.36 0.15 0.05 0.14 0.41 0.49
-4.6: 0.90 0.36 0.14 0.06 0.15 0.44 0.46
-4.4: 0.83 0.32 0.13 0.06 0.13 0.44 0.38
-4.2: 0.79 0.32 0.12 0.05 0.11 0.39 0.40
-4.0: 0.71 0.29 0.12 0.06 0.08 0.39 0.33
-3.8: 0.73 0.32 0.12 0.06 0.06 0.37 0.35
-3.6: 0.77 0.33 0.14 0.06 0.06 0.44 0.33
-3.4: 0.81 0.35 0.16 0.06 0.06 0.46 0.35
-3.2: 0.79 0.36 0.14 0.06 0.05 0.39 0.40
-3.0: 0.87 0.41 0.15 0.08 0.05 0.42 0.45
-2.8: 0.89 0.41 0.17 0.08 0.04 0.44 0.45
-2.6: 0.87 0.38 0.19 0.09 0.04 0.46 0.41
-2.4: 0.79 0.35 0.16 0.09 0.04 0.43 0.36
-2.2: 0.85 0.34 0.16 0.16 0.04 0.52 0.33
-2.0: 0.89 0.34 0.15 0.22 0.04 0.61 0.28
-1.8: 0.86 0.34 0.14 0.22 0.04 0.60 0.26
-1.6: 0.89 0.35 0.15 0.22 0.04 0.61 0.29
-1.4: 0.93 0.34 0.15 0.27 0.04 0.65 0.28
-1.2: 0.77 0.26 0.12 0.28 0.02 0.51 0.27
-1.0: 0.78 0.23 0.10 0.34 0.02 0.38 0.40
-0.8: 0.45 0.15 0.06 0.17 0.02 0.29 0.16
-0.6: 0.77 0.19 0.07 0.42 0.02 0.29 0.48
-0.4: 0.42 0.12 0.04 0.21 0.01 0.24 0.19
-0.2: 0.27 0.11 0.02 0.10 0.00 0.26 0.00
0.0: 0.09 0.04 0.01 0.03 0.00 0.09 0.00
1.0: 0.01 0.00 0.00 0.00 0.00 0.00 0.00
1.2: 0.06 0.01 0.03 0.00 0.00 0.03 0.03
1.4: 0.21 0.03 0.11 0.01 0.00 0.10 0.10
1.6: 0.44 0.07 0.24 0.03 0.00 0.23 0.21
1.8: 0.86 0.12 0.54 0.07 0.00 0.33 0.53
2.0: 0.99 0.13 0.65 0.08 0.00 0.32 0.67
2.2: 0.86 0.13 0.55 0.07 0.00 0.28 0.58
2.4: 0.90 0.15 0.59 0.05 0.00 0.26 0.64
2.6: 0.88 0.19 0.53 0.06 0.01 0.36 0.52
2.8: 0.41 0.08 0.23 0.04 0.00 0.11 0.31
3.0: 0.22 0.04 0.09 0.04 0.00 0.04 0.19
3.2: 0.31 0.06 0.10 0.10 0.00 0.03 0.29
3.4: 0.48 0.10 0.17 0.14 0.00 0.04 0.44
3.6: 0.52 0.12 0.24 0.06 0.00 0.07 0.44
3.8: 0.45 0.11 0.24 0.03 0.00 0.04 0.41
4.0: 0.45 0.11 0.26 0.02 0.00 0.01 0.43
4.2: 0.38 0.11 0.18 0.01 0.00 0.08 0.30
4.4: 0.23 0.08 0.05 0.00 0.00 0.13 0.10
4.6: 0.10 0.03 0.03 0.00 0.00 0.03 0.07
4.8: 0.12 0.04 0.03 0.00 0.00 0.00 0.12
5.0: 0.10 0.04 0.03 0.00 0.00 0.00 0.10
5.2: 0.02 0.01 0.00 0.00 0.00 0.00 0.02
6.4: 0.01 0.00 0.00 0.00 0.00 0.01 0.00
6.6: 0.04 0.01 0.00 0.00 0.00 0.04 0.00
6.8: 0.08 0.01 0.00 0.00 0.00 0.08 0.01
7.0: 0.13 0.02 0.00 0.00 0.00 0.06 0.07
7.2: 0.15 0.03 0.00 0.00 0.00 0.08 0.07
7.4: 0.18 0.03 0.00 0.00 0.00 0.10 0.08
7.6: 0.19 0.03 0.00 0.00 0.00 0.08 0.11
7.8: 0.18 0.03 0.00 0.00 0.00 0.09 0.09
8.0: 0.16 0.03 0.00 0.00 0.00 0.09 0.06
8.2: 0.20 0.03 0.00 0.00 0.00 0.10 0.10
8.4: 0.19 0.03 0.00 0.00 0.00 0.10 0.09
8.6: 0.21 0.04 0.00 0.00 0.00 0.12 0.09
8.8: 0.24 0.04 0.00 0.00 0.00 0.13 0.10
9.0: 0.26 0.04 0.00 0.00 0.00 0.12 0.14
9.2: 0.25 0.04 0.00 0.00 0.00 0.13 0.12
9.4: 0.21 0.03 0.00 0.00 0.00 0.09 0.12
9.6: 0.16 0.03 0.00 0.00 0.00 0.06 0.10
9.8: 0.12 0.02 0.00 0.00 0.00 0.04 0.07

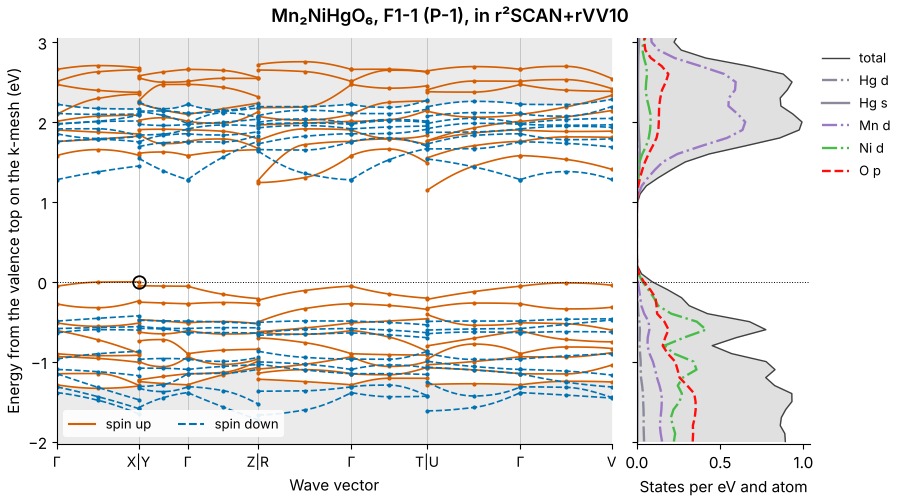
Bands and density of states of F1-1, in its cell of 20 atoms. The gap is 1.13 eV and indirect. The valence top lies at X with most weight on O p, and the conduction bottom at k = (0.40, 0.50, 0.33) in the calculated cell's axes with most on Mn d. Dots are calculated levels and lines join them in order of energy; only 16 bands round the valence top were kept for each spin, and any others lie in the grey areas. A ring marks the valence top.

F1-SQS, a special quasirandom structure of polymorph F1, has 60 atoms in the cell that was calculated.
Its relaxation, from the learned potential's structure, with the volume in Å³/atom, the pressure in GPa, the largest force in eV/Å and the energy in meV/atom above the last step's:
11.224 +0.22 0.274 +1.21
11.218 0.00 0.093 +0.10
11.220 +0.12 0.059 +0.03
11.221 -0.04 0.021 0.00
Relaxed:
P1; a 8.711, b 9.005, c 9.843, α 105.1, β 103.9, γ 106.3
Mn 0.316 0.473 0.972
Mn 0.154 0.653 0.831
Mn 0.847 0.008 0.508
Mn 0.676 0.173 0.344
Mn 0.324 0.828 0.662
Mn 0.169 0.008 0.511
Mn 0.833 0.322 0.149
Mn 0.665 0.493 0.995
Mn 0.326 0.170 0.329
Mn 0.151 0.313 0.148
Mn 0.842 0.665 0.835
Mn 0.680 0.835 0.679
Ni 0.890 0.957 0.161
Ni 0.490 0.323 0.154
Ni 0.103 0.028 0.839
Ni 0.893 0.302 0.824
Ni 0.506 0.670 0.840
Ni 0.511 0.380 0.656
Hg 0.107 0.727 0.208
Hg 0.472 0.696 0.315
Hg 0.490 0.989 0.004
Hg 0.109 0.388 0.512
Hg 0.878 0.611 0.465
Hg 0.560 0.098 0.597
O 0.231 0.522 0.128
O 0.450 0.111 0.202
O 0.767 0.111 0.185
O 0.365 0.692 0.975
O 0.634 0.969 0.368
O 0.054 0.720 0.967
O 0.730 0.372 0.301
O 0.952 0.954 0.367
O 0.249 0.254 0.990
O 0.869 0.223 0.505
O 0.110 0.434 0.829
O 0.537 0.537 0.120
O 0.224 0.871 0.816
O 0.450 0.437 0.842
O 0.748 0.440 0.832
O 0.354 0.047 0.677
O 0.619 0.279 0.008
O 0.060 0.059 0.645
O 0.745 0.719 0.994
O 0.931 0.254 0.008
O 0.271 0.620 0.685
O 0.865 0.535 0.145
O 0.132 0.788 0.504
O 0.551 0.887 0.807
O 0.272 0.232 0.508
O 0.460 0.790 0.543
O 0.750 0.791 0.510
O 0.362 0.370 0.296
O 0.624 0.617 0.688
O 0.052 0.396 0.282
O 0.788 0.059 0.690
O 0.939 0.591 0.696
O 0.273 0.965 0.362
O 0.886 0.874 0.822
O 0.112 0.107 0.180
O 0.558 0.264 0.469
Mn has 6 O at 1.83–1.98 Å; Ni has 4 to 6 O at 1.92–2.17 Å; Hg has 4 to 6 O at 2.11–2.52 Å (uncounted ones from 2.57).
By those neighbours, the Mn polyhedra share edges with one another and form sheets; the Ni polyhedra share corners and edges with one another and form isolated groups; the Hg polyhedra share corners with one another and form isolated groups. All the bonds between cations and anions together form a three-dimensional network.

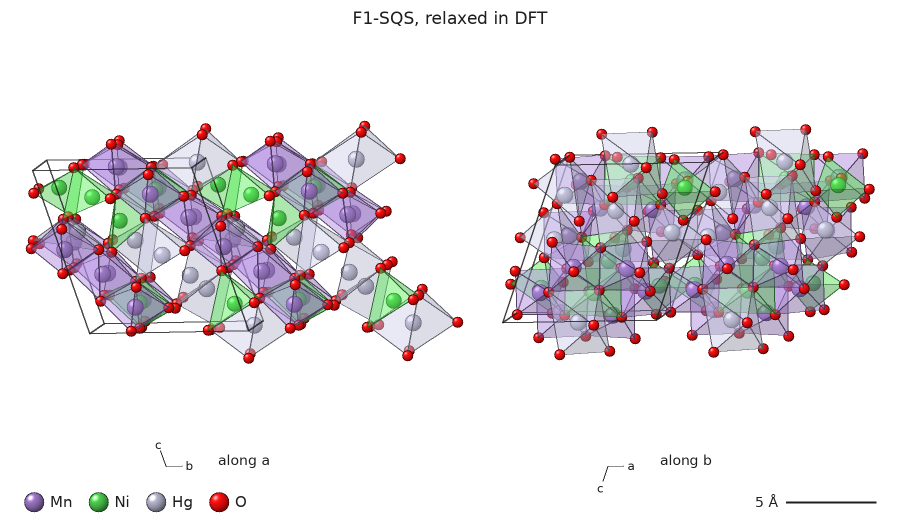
F1-SQS, relaxed in DFT, seen along a (left) and along b (right), with its conventional cell outlined. Polyhedra are drawn round Mn, Ni and Hg.

Volume 11.22 Å³/atom. Energy +66.8 meV/atom above DFT's lowest, where the learned potential had +59.5 above its own lowest of these.
On the final k-mesh, 3×3×3, the largest force is 0.027 eV/Å.
The gap is 1.11 eV, and the smallest direct one 1.11 eV.
The valence top lies at k = (0.000, -0.333, 0.333) in the calculated cell's axes in the up spin, and is 50% O p, 40% Ni d and 8% Mn d. Its inverse masses along x, y and z are 0.04, 0.05 and 0.05 per electron mass.
The conduction bottom lies at k = (0.333, 0.000, 0.333) in the calculated cell's axes in the up spin, and is 58% Mn d, 25% O p, 6% Hg s and 5% O s. Its inverse masses along x, y and z are 0.41, 1.00 and 0.71 per electron mass.
The net moment's size is 48.00 μB for the 60 atoms, with O -0.01 to 0.13, Mn 2.78 to 2.86 and Ni 1.65 to 1.71 in the atoms' spheres.
The relaxation and the bands in r²SCAN+rVV10 took 29251 s on 16 CPU cores (AMD EPYC).
The density of states per eV and atom, smeared by 0.1 eV, against the energy in eV from the valence top. An orbital's share counts only what lies in the atoms' spheres. Energies with no states are left out. Columns: total, O p, Mn d, Ni d, Hg d, up, down.
-8.0: 0.08 0.03 0.01 0.00 0.02 0.08 0.00
-7.8: 0.17 0.05 0.01 0.00 0.05 0.14 0.03
-7.6: 0.32 0.10 0.02 0.00 0.11 0.20 0.12
-7.4: 0.42 0.12 0.03 0.00 0.15 0.27 0.15
-7.2: 0.57 0.16 0.05 0.01 0.20 0.33 0.23
-7.0: 0.69 0.20 0.06 0.01 0.25 0.41 0.28
-6.8: 0.82 0.22 0.06 0.01 0.32 0.45 0.37
-6.6: 0.93 0.24 0.07 0.02 0.38 0.48 0.46
-6.4: 0.91 0.24 0.08 0.02 0.35 0.49 0.42
-6.2: 0.89 0.24 0.08 0.03 0.33 0.49 0.40
-6.0: 0.85 0.25 0.09 0.03 0.26 0.49 0.35
-5.8: 0.86 0.28 0.11 0.04 0.21 0.54 0.32
-5.6: 0.91 0.32 0.13 0.05 0.18 0.55 0.36
-5.4: 0.93 0.35 0.15 0.05 0.15 0.51 0.42
-5.2: 0.97 0.38 0.15 0.06 0.15 0.50 0.48
-5.0: 0.95 0.37 0.15 0.06 0.14 0.48 0.47
-4.8: 0.89 0.35 0.14 0.06 0.13 0.42 0.47
-4.6: 0.87 0.35 0.14 0.06 0.12 0.40 0.47
-4.4: 0.77 0.31 0.12 0.06 0.10 0.38 0.39
-4.2: 0.72 0.30 0.11 0.06 0.09 0.36 0.36
-4.0: 0.70 0.29 0.11 0.07 0.07 0.38 0.32
-3.8: 0.72 0.30 0.12 0.08 0.07 0.40 0.32
-3.6: 0.79 0.33 0.15 0.09 0.06 0.45 0.34
-3.4: 0.83 0.34 0.16 0.10 0.05 0.47 0.36
-3.2: 0.85 0.36 0.17 0.10 0.05 0.47 0.38
-3.0: 0.84 0.35 0.16 0.12 0.04 0.45 0.39
-2.8: 0.86 0.35 0.15 0.15 0.04 0.47 0.39
-2.6: 0.89 0.37 0.15 0.15 0.04 0.49 0.40
-2.4: 0.90 0.38 0.16 0.15 0.04 0.52 0.38
-2.2: 0.93 0.40 0.17 0.15 0.04 0.57 0.37
-2.0: 0.91 0.39 0.16 0.15 0.04 0.55 0.36
-1.8: 0.85 0.35 0.16 0.16 0.04 0.54 0.31
-1.6: 0.87 0.34 0.15 0.20 0.04 0.58 0.30
-1.4: 0.89 0.32 0.13 0.27 0.04 0.54 0.34
-1.2: 0.92 0.33 0.12 0.30 0.04 0.51 0.41
-1.0: 0.75 0.30 0.11 0.21 0.03 0.47 0.28
-0.8: 0.56 0.21 0.10 0.15 0.02 0.39 0.17
-0.6: 0.61 0.18 0.07 0.28 0.02 0.27 0.34
-0.4: 0.51 0.16 0.06 0.22 0.01 0.27 0.24
-0.2: 0.17 0.06 0.02 0.07 0.00 0.13 0.04
0.0: 0.10 0.04 0.01 0.04 0.00 0.09 0.00
0.2: 0.01 0.00 0.00 0.00 0.00 0.01 0.00
1.0: 0.04 0.00 0.01 0.02 0.00 0.01 0.03
1.2: 0.17 0.02 0.05 0.06 0.00 0.05 0.12
1.4: 0.39 0.05 0.15 0.12 0.00 0.13 0.27
1.6: 0.45 0.06 0.20 0.11 0.00 0.15 0.29
1.8: 0.56 0.08 0.32 0.05 0.00 0.23 0.33
2.0: 0.84 0.12 0.55 0.05 0.00 0.30 0.54
2.2: 0.93 0.14 0.61 0.05 0.00 0.33 0.60
2.4: 0.83 0.14 0.54 0.04 0.00 0.29 0.54
2.6: 0.83 0.16 0.54 0.03 0.00 0.27 0.56
2.8: 0.62 0.14 0.36 0.03 0.00 0.25 0.37
3.0: 0.34 0.07 0.17 0.04 0.00 0.06 0.28
3.2: 0.30 0.06 0.12 0.06 0.00 0.03 0.27
3.4: 0.38 0.08 0.15 0.08 0.00 0.04 0.34
3.6: 0.44 0.10 0.21 0.04 0.00 0.07 0.37
3.8: 0.46 0.11 0.24 0.02 0.00 0.07 0.39
4.0: 0.44 0.11 0.23 0.01 0.00 0.07 0.37
4.2: 0.46 0.13 0.22 0.01 0.00 0.10 0.36
4.4: 0.24 0.07 0.09 0.00 0.00 0.06 0.18
4.6: 0.13 0.04 0.04 0.00 0.00 0.01 0.12
4.8: 0.11 0.04 0.03 0.00 0.00 0.00 0.11
5.0: 0.06 0.02 0.02 0.00 0.00 0.00 0.06
5.6: 0.01 0.00 0.00 0.00 0.00 0.01 0.00
5.8: 0.06 0.01 0.00 0.00 0.00 0.06 0.00
6.0: 0.01 0.00 0.00 0.00 0.00 0.01 0.00
6.2: 0.06 0.01 0.00 0.00 0.00 0.02 0.04
6.4: 0.11 0.02 0.00 0.00 0.00 0.07 0.04
6.6: 0.09 0.02 0.00 0.00 0.00 0.09 0.01
6.8: 0.15 0.03 0.00 0.00 0.00 0.08 0.07
7.0: 0.17 0.03 0.01 0.00 0.00 0.07 0.10
7.2: 0.14 0.03 0.00 0.00 0.00 0.07 0.07
7.4: 0.15 0.03 0.00 0.00 0.00 0.08 0.07
7.6: 0.16 0.03 0.00 0.00 0.00 0.09 0.08
7.8: 0.16 0.03 0.00 0.00 0.00 0.07 0.09
8.0: 0.16 0.03 0.00 0.00 0.00 0.09 0.07
8.2: 0.18 0.03 0.00 0.00 0.00 0.08 0.09
8.4: 0.18 0.03 0.00 0.00 0.00 0.10 0.09
8.6: 0.17 0.03 0.00 0.00 0.00 0.07 0.10
8.8: 0.18 0.03 0.00 0.00 0.00 0.11 0.08
9.0: 0.19 0.03 0.00 0.00 0.00 0.11 0.08
9.2: 0.19 0.03 0.00 0.00 0.00 0.09 0.10
9.4: 0.22 0.03 0.00 0.00 0.00 0.11 0.10
9.6: 0.21 0.03 0.00 0.00 0.00 0.11 0.10
9.8: 0.20 0.03 0.00 0.00 0.00 0.10 0.10
10.0: 0.18 0.03 0.00 0.00 0.00 0.08 0.10
10.2: 0.15 0.02 0.00 0.00 0.00 0.07 0.08

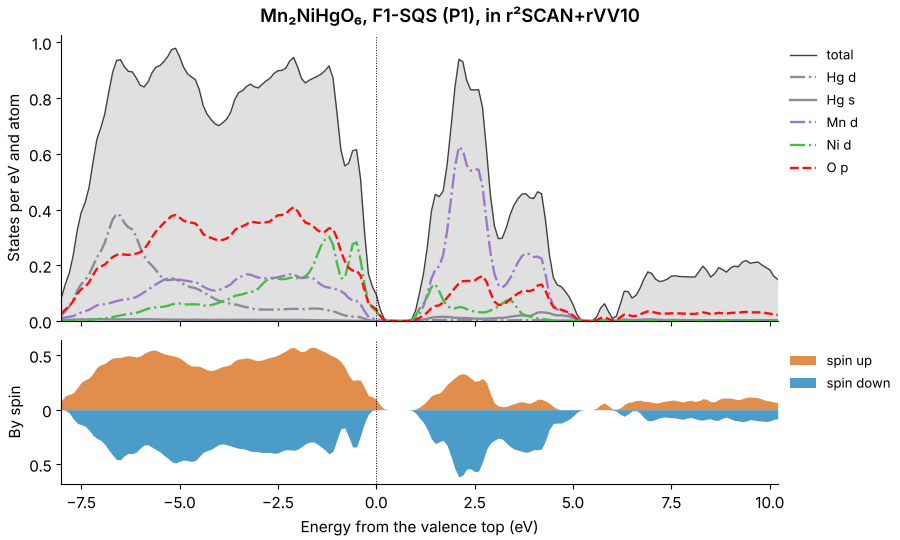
Density of states of F1-SQS, smeared by 0.1 eV. The gap on the k-mesh is 1.11 eV. The valence top has most weight on O p, and the conduction bottom on Mn d. No bands along a path were calculated for this cell of 60 atoms.

F2-1, one ordering of polymorph F2, has 60 atoms in the cell that was calculated.
Its relaxation, from the learned potential's structure, with the volume in Å³/atom, the pressure in GPa, the largest force in eV/Å and the energy in meV/atom above the last step's:
11.335 -0.08 0.307 +1.23
11.302 -0.06 0.216 +0.34
11.294 +0.06 0.169 +0.21
11.300 -0.06 0.159 +0.17
11.300 +0.01 0.062 +0.05
11.300 +0.03 0.030 0.00
Relaxed:
P1; a 4.955, b 10.578, c 13.171, α 92.5, β 99.7, γ 93.5
Mn 0.890 0.227 0.522
Mn 0.443 0.231 0.637
Mn 0.240 0.758 0.691
Mn 0.764 0.239 0.303
Mn 0.559 0.764 0.356
Mn 0.109 0.776 0.472
Mn 0.899 0.722 0.022
Mn 0.443 0.728 0.141
Mn 0.234 0.256 0.190
Mn 0.769 0.738 0.804
Mn 0.552 0.265 0.854
Mn 0.099 0.271 0.973
Ni 0.504 0.999 0.498
Ni 0.332 0.234 0.412
Ni 0.675 0.760 0.582
Ni 0.500 0.497 0.998
Ni 0.330 0.729 0.911
Ni 0.672 0.265 0.084
Hg 0.045 0.959 0.232
Hg 0.500 0.997 0.998
Hg 0.951 0.034 0.764
Hg 0.017 0.454 0.742
Hg 0.308 0.494 0.521
Hg 0.949 0.536 0.266
O 0.209 0.131 0.526
O 0.666 0.133 0.407
O 0.991 0.327 0.417
O 0.138 0.336 0.617
O 0.722 0.124 0.612
O 0.587 0.325 0.535
O 0.530 0.155 0.188
O 0.018 0.669 0.576
O 0.342 0.866 0.589
O 0.474 0.839 0.806
O 0.083 0.149 0.286
O 0.920 0.845 0.708
O 0.876 0.677 0.370
O 0.355 0.154 0.751
O 0.631 0.845 0.242
O 0.789 0.868 0.470
O 0.410 0.673 0.462
O 0.283 0.877 0.385
O 0.211 0.627 0.026
O 0.668 0.630 0.906
O 0.993 0.825 0.919
O 0.131 0.821 0.124
O 0.721 0.619 0.110
O 0.587 0.820 0.034
O 0.532 0.655 0.688
O 0.006 0.169 0.076
O 0.333 0.364 0.087
O 0.470 0.339 0.304
O 0.087 0.650 0.785
O 0.917 0.347 0.209
O 0.865 0.174 0.870
O 0.369 0.648 0.254
O 0.626 0.347 0.742
O 0.788 0.367 0.968
O 0.412 0.173 0.961
O 0.279 0.375 0.886
Mn has 6 O at 1.82–1.98 Å; Ni has 6 O at 2.00–2.15 Å; Hg has 2 to 5 O at 2.00–2.56 Å.
By those neighbours, the Mn polyhedra share edges with one another and form sheets; the Ni polyhedra share edges with one another and form isolated groups; the Hg polyhedra share corners with one another and form isolated groups. All the bonds between cations and anions together form a three-dimensional network.

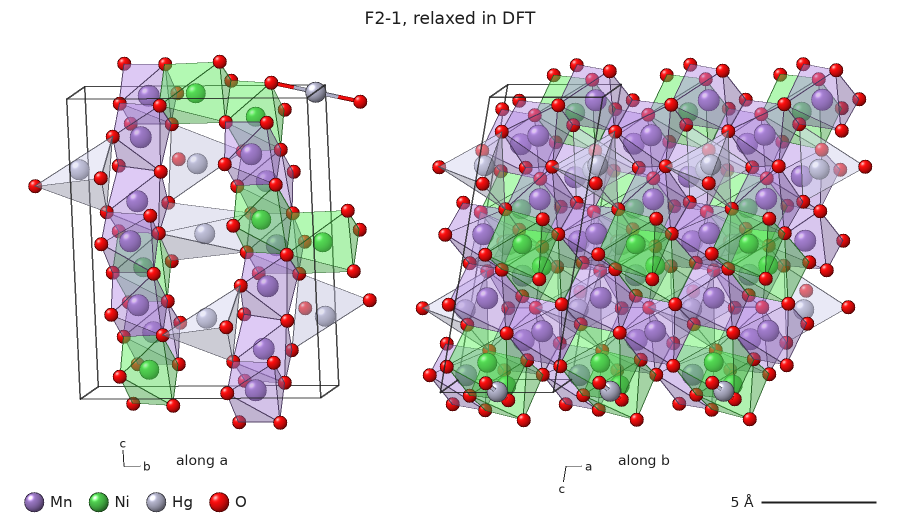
F2-1, relaxed in DFT, seen along a (left) and along b (right), with its conventional cell outlined. Polyhedra are drawn round Mn, Ni and Hg where four to nine neighbours enclose it.

Volume 11.30 Å³/atom. Energy +4.9 meV/atom above DFT's lowest, where the learned potential had +6.6 above its own lowest of these.
On the final k-mesh, 5×2×2, the largest force is 0.020 eV/Å.
The gap is 1.12 eV, and the smallest direct one 1.17 eV.
The valence top lies at k = (0.400, 0.500, 0.500) in the calculated cell's axes in the up spin, and is 51% O p, 38% Ni d and 9% Mn d. Its inverse masses along x, y and z are 0.12, 0.25 and 0.25 per electron mass.
The conduction bottom lies at k = (0.400, 0.000, 0.500) in the calculated cell's axes in the up spin, and is 59% Mn d, 23% O p, 6% Hg s and 6% O s. Its inverse masses along x, y and z are 0.83, 1.01 and 0.45 per electron mass.
The net moment's size is 48.00 μB for the 60 atoms, with O -0.01 to 0.12, Mn 2.77 to 2.84 and Ni 1.65 to 1.67 in the atoms' spheres.
The relaxation and the bands in r²SCAN+rVV10 took 12422 s on 16 CPU cores (AMD EPYC), not counting earlier runs of it.
The density of states per eV and atom, smeared by 0.1 eV, against the energy in eV from the valence top. An orbital's share counts only what lies in the atoms' spheres. Energies with no states are left out. Columns: total, O p, Mn d, Ni d, Hg p, Hg d, up, down.
-8.0: 0.15 0.05 0.01 0.00 0.00 0.04 0.15 0.00
-7.8: 0.26 0.08 0.02 0.00 0.00 0.08 0.20 0.06
-7.6: 0.36 0.11 0.02 0.00 0.00 0.13 0.15 0.20
-7.4: 0.45 0.13 0.04 0.00 0.00 0.16 0.24 0.21
-7.2: 0.46 0.14 0.05 0.01 0.00 0.14 0.33 0.12
-7.0: 0.57 0.17 0.05 0.01 0.00 0.19 0.34 0.23
-6.8: 0.69 0.20 0.06 0.01 0.00 0.23 0.37 0.32
-6.6: 0.84 0.22 0.07 0.01 0.00 0.33 0.47 0.37
-6.4: 0.97 0.23 0.08 0.02 0.00 0.41 0.53 0.44
-6.2: 0.89 0.25 0.09 0.02 0.00 0.31 0.51 0.38
-6.0: 0.98 0.28 0.11 0.03 0.00 0.33 0.56 0.43
-5.8: 0.96 0.30 0.12 0.04 0.01 0.26 0.53 0.43
-5.6: 0.94 0.33 0.14 0.05 0.01 0.19 0.54 0.40
-5.4: 0.94 0.35 0.15 0.06 0.00 0.16 0.56 0.38
-5.2: 0.93 0.34 0.14 0.06 0.00 0.16 0.52 0.41
-5.0: 0.92 0.35 0.14 0.05 0.00 0.15 0.47 0.44
-4.8: 0.92 0.37 0.15 0.05 0.00 0.14 0.43 0.48
-4.6: 0.89 0.36 0.14 0.05 0.00 0.13 0.41 0.48
-4.4: 0.85 0.35 0.13 0.05 0.00 0.12 0.44 0.41
-4.2: 0.77 0.32 0.12 0.05 0.00 0.09 0.39 0.38
-4.0: 0.71 0.30 0.11 0.05 0.00 0.07 0.37 0.34
-3.8: 0.73 0.32 0.13 0.06 0.00 0.06 0.39 0.35
-3.6: 0.73 0.32 0.13 0.06 0.00 0.05 0.40 0.33
-3.4: 0.82 0.37 0.14 0.07 0.01 0.05 0.44 0.39
-3.2: 0.82 0.39 0.13 0.07 0.01 0.05 0.38 0.44
-3.0: 0.81 0.39 0.14 0.07 0.01 0.04 0.36 0.45
-2.8: 0.83 0.39 0.15 0.07 0.01 0.04 0.40 0.42
-2.6: 0.89 0.40 0.19 0.09 0.01 0.04 0.48 0.41
-2.4: 0.85 0.38 0.18 0.09 0.01 0.04 0.46 0.39
-2.2: 0.84 0.36 0.19 0.12 0.01 0.04 0.52 0.33
-2.0: 0.86 0.34 0.17 0.18 0.01 0.03 0.59 0.28
-1.8: 0.87 0.35 0.15 0.21 0.01 0.04 0.60 0.27
-1.6: 0.82 0.32 0.14 0.21 0.01 0.03 0.60 0.22
-1.4: 0.82 0.30 0.13 0.25 0.00 0.03 0.64 0.17
-1.2: 0.73 0.24 0.12 0.27 0.00 0.02 0.54 0.18
-1.0: 0.69 0.21 0.10 0.29 0.00 0.02 0.39 0.30
-0.8: 0.49 0.14 0.06 0.22 0.00 0.01 0.25 0.25
-0.6: 0.79 0.17 0.06 0.48 0.00 0.01 0.22 0.57
-0.4: 0.50 0.14 0.04 0.26 0.00 0.01 0.27 0.24
-0.2: 0.33 0.14 0.03 0.12 0.00 0.00 0.32 0.01
0.0: 0.14 0.06 0.01 0.05 0.00 0.00 0.14 0.00
0.2: 0.01 0.00 0.00 0.00 0.00 0.00 0.01 0.00
1.0: 0.01 0.00 0.00 0.00 0.00 0.00 0.01 0.00
1.2: 0.05 0.01 0.03 0.00 0.00 0.00 0.05 0.00
1.4: 0.20 0.03 0.11 0.01 0.00 0.00 0.12 0.08
1.6: 0.43 0.06 0.25 0.03 0.00 0.00 0.18 0.25
1.8: 0.74 0.09 0.48 0.05 0.00 0.00 0.24 0.50
2.0: 0.99 0.13 0.65 0.07 0.01 0.00 0.33 0.66
2.2: 0.97 0.16 0.62 0.06 0.01 0.01 0.37 0.60
2.4: 0.88 0.15 0.57 0.05 0.00 0.00 0.28 0.59
2.6: 0.77 0.16 0.48 0.04 0.00 0.00 0.29 0.48
2.8: 0.45 0.10 0.25 0.04 0.00 0.00 0.15 0.31
3.0: 0.25 0.05 0.10 0.05 0.00 0.00 0.03 0.22
3.2: 0.37 0.07 0.10 0.14 0.00 0.00 0.03 0.34
3.4: 0.49 0.10 0.15 0.16 0.00 0.00 0.05 0.44
3.6: 0.47 0.10 0.22 0.07 0.00 0.00 0.04 0.43
3.8: 0.57 0.14 0.29 0.04 0.00 0.01 0.08 0.49
4.0: 0.49 0.13 0.25 0.02 0.00 0.01 0.09 0.40
4.2: 0.41 0.12 0.18 0.01 0.00 0.01 0.12 0.29
4.4: 0.16 0.05 0.05 0.00 0.00 0.00 0.04 0.11
4.6: 0.11 0.04 0.04 0.00 0.00 0.00 0.00 0.11
4.8: 0.14 0.05 0.04 0.00 0.00 0.00 0.00 0.14
5.0: 0.05 0.02 0.02 0.00 0.00 0.00 0.00 0.05
5.8: 0.01 0.00 0.00 0.00 0.00 0.00 0.01 0.00
6.0: 0.04 0.01 0.00 0.00 0.01 0.00 0.03 0.01
6.2: 0.09 0.01 0.00 0.00 0.02 0.00 0.06 0.03
6.4: 0.14 0.02 0.00 0.00 0.04 0.00 0.08 0.06
6.6: 0.14 0.02 0.00 0.00 0.04 0.00 0.06 0.08
6.8: 0.13 0.02 0.00 0.00 0.03 0.00 0.07 0.06
7.0: 0.10 0.02 0.00 0.00 0.02 0.00 0.04 0.06
7.2: 0.08 0.01 0.00 0.00 0.01 0.00 0.05 0.04
7.4: 0.10 0.02 0.00 0.00 0.01 0.00 0.07 0.03
7.6: 0.13 0.02 0.00 0.00 0.02 0.00 0.06 0.07
7.8: 0.17 0.03 0.00 0.00 0.03 0.00 0.09 0.07
8.0: 0.17 0.03 0.00 0.00 0.04 0.00 0.07 0.09
8.2: 0.17 0.03 0.00 0.00 0.03 0.00 0.09 0.07
8.4: 0.20 0.03 0.00 0.00 0.04 0.00 0.12 0.08
8.6: 0.25 0.04 0.00 0.00 0.05 0.00 0.13 0.12
8.8: 0.23 0.04 0.00 0.00 0.05 0.00 0.11 0.12
9.0: 0.20 0.03 0.00 0.00 0.04 0.00 0.09 0.11
9.2: 0.19 0.03 0.00 0.00 0.04 0.00 0.09 0.09
9.4: 0.17 0.03 0.00 0.00 0.03 0.00 0.09 0.09
9.6: 0.16 0.02 0.00 0.00 0.03 0.00 0.07 0.09
9.8: 0.16 0.02 0.00 0.00 0.02 0.00 0.08 0.08
10.0: 0.15 0.02 0.00 0.00 0.02 0.00 0.08 0.07
10.2: 0.17 0.02 0.00 0.00 0.02 0.00 0.09 0.08
10.4: 0.18 0.02 0.00 0.00 0.02 0.00 0.10 0.08
10.6: 0.17 0.02 0.00 0.00 0.02 0.00 0.08 0.09
10.8: 0.15 0.02 0.00 0.00 0.02 0.00 0.07 0.09

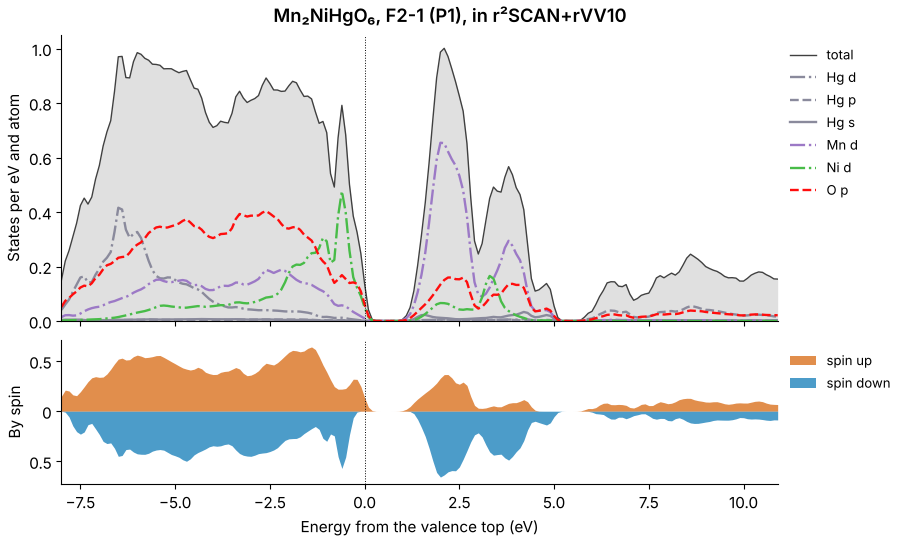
Density of states of F2-1, smeared by 0.1 eV. The gap on the k-mesh is 1.12 eV. The valence top has most weight on O p, and the conduction bottom on Mn d. No bands along a path were calculated for this cell of 60 atoms.

S1, an ordered state, has 20 atoms in the cell that was calculated.
Its relaxation, from the learned potential's structure, with the volume in Å³/atom, the pressure in GPa, the largest force in eV/Å and the energy in meV/atom above the last step's:
10.440 +0.92 0.360 +1.79
10.516 -0.06 0.117 +0.49
10.509 -0.07 0.037 +0.02
10.506 +0.08 0.017 0.00
Relaxed:
R-3; a 5.010, b 5.010, c 29.005, α 90.0, β 90.0, γ 120.0
Mn 6c 0.333 0.667 0.240
Mn 6c 0.667 0.333 0.247
Ni 6c 0.000 0.000 0.176
Hg 6c 0.000 0.000 0.314
O 18f 0.653 0.637 0.207
O 18f 0.598 0.990 0.280
Mn has 6 O at 1.86–1.93 Å; Ni has 6 O at 2.00–2.13 Å; Hg has 6 O at 2.22–2.57 Å.
By those neighbours, the Mn polyhedra share edges with one another and form sheets; the Ni polyhedra share edges with one another and form sheets; the Hg polyhedra share edges with one another and form sheets. All the bonds between cations and anions together form a three-dimensional network.

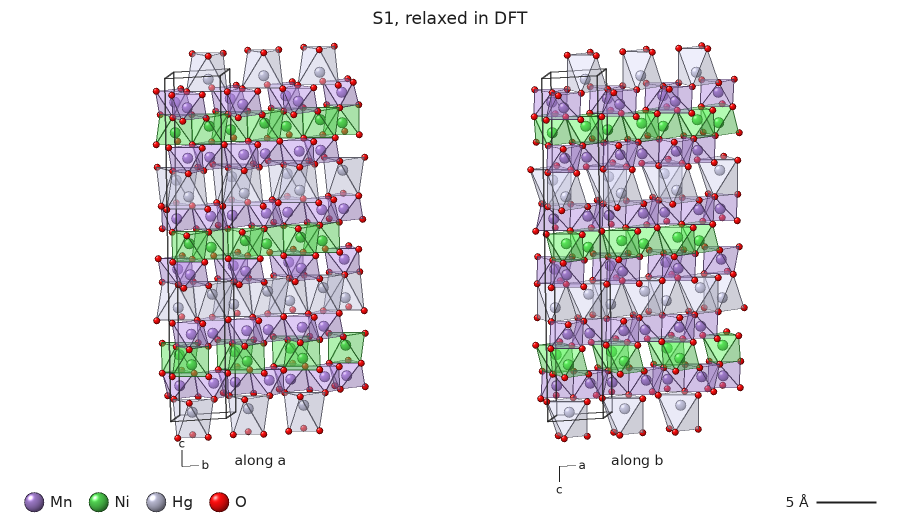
S1, relaxed in DFT, seen along a (left) and along b (right), with its conventional cell outlined. Polyhedra are drawn round Mn, Ni and Hg.

S2, an ordered state, has 40 atoms in the cell that was calculated.
Its relaxation, from the learned potential's structure, with the volume in Å³/atom, the pressure in GPa, the largest force in eV/Å and the energy in meV/atom above the last step's:
10.442 +0.85 0.355 +2.06
10.507 +0.01 0.084 +0.20
10.504 -0.11 0.019 0.00
Relaxed:
R-3c; a 4.998, b 4.998, c 58.257, α 90.0, β 90.0, γ 120.0
Mn 12c 0.000 0.000 0.463
Mn 12c 0.333 0.667 0.373
Ni 12c 0.667 0.333 0.495
Hg 12c 0.000 0.000 0.408
O 36f 0.304 0.986 0.187
O 36f 0.399 0.010 0.390
Mn has 6 O at 1.85–1.93 Å; Ni has 6 O at 1.99–2.13 Å; Hg has 6 O at 2.22–2.56 Å.
By those neighbours, the Mn polyhedra share edges with one another and form sheets; the Ni polyhedra share edges with one another and form sheets; the Hg polyhedra share edges with one another and form sheets. All the bonds between cations and anions together form a three-dimensional network.

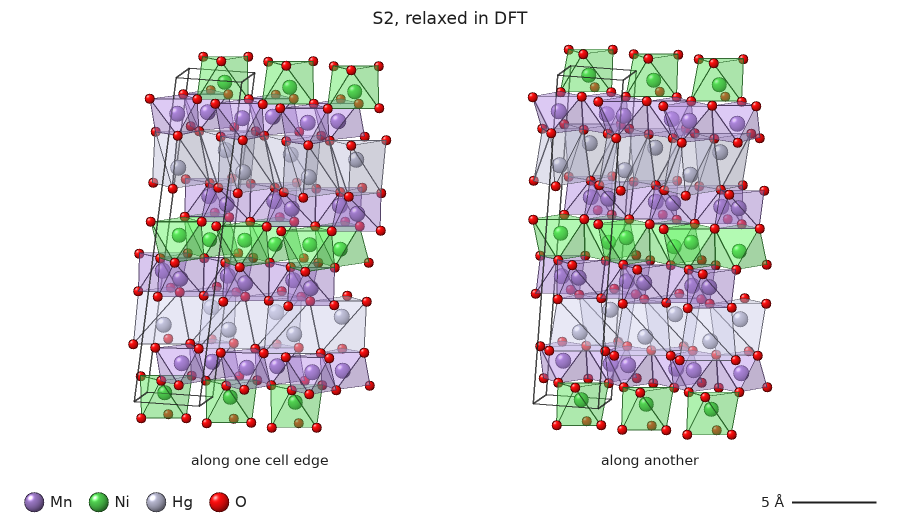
S2, relaxed in DFT, seen along one cell edge (left) and along another (right), with its smallest cell outlined. Polyhedra are drawn round Mn, Ni and Hg where four to nine neighbours enclose it.

S4, an ordered state, has 30 atoms in the cell that was calculated.
Its relaxation, from the learned potential's structure, with the volume in Å³/atom, the pressure in GPa, the largest force in eV/Å and the energy in meV/atom above the last step's:
11.356 -0.12 0.196 +1.17
11.319 -0.08 0.091 +0.10
11.313 +0.14 0.020 0.00
Relaxed:
P-1; a 4.956, b 8.282, c 8.609, α 77.7, β 84.9, γ 79.9
Mn 2i 0.897 0.251 0.700
Mn 2i 0.441 0.126 0.588
Mn 2i 0.235 0.547 0.066
Ni 1h 0.500 0.500 0.500
Ni 2i 0.326 0.356 0.818
Hg 2i 0.049 0.806 0.729
Hg 1d 0.500 0.000 0.000
O 2i 0.208 0.342 0.600
O 2i 0.664 0.458 0.723
O 2i 0.991 0.252 0.906
O 2i 0.130 0.051 0.697
O 2i 0.718 0.265 0.509
O 2i 0.584 0.142 0.788
O 2i 0.529 0.650 0.968
O 2i 0.081 0.562 0.863
O 2i 0.368 0.091 0.395
Mn has 6 O at 1.82–1.96 Å; Ni has 6 O at 2.00–2.13 Å; Hg has 2 or 4 O at 2.00–2.39 Å.
By those neighbours, the Mn polyhedra share edges with one another and form sheets; the Ni polyhedra share edges with one another and form isolated groups; no two Hg share an anion. All the bonds between cations and anions together form a three-dimensional network.

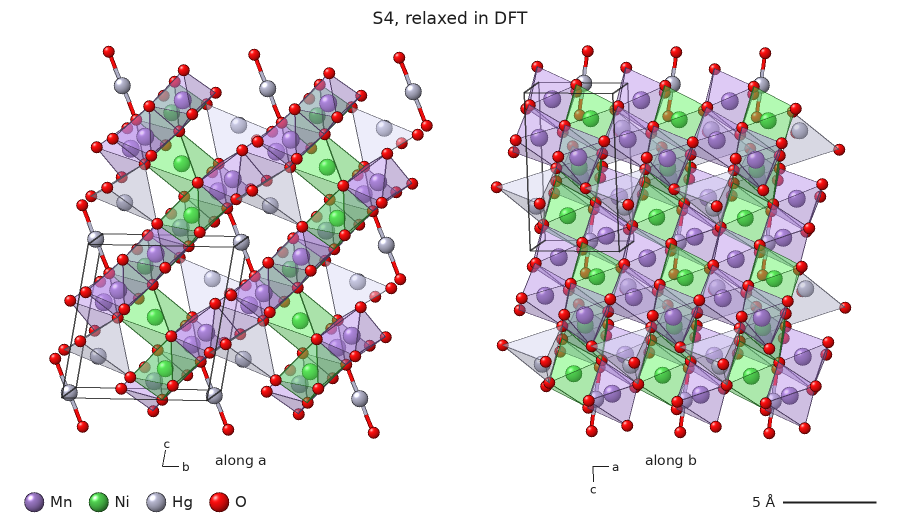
S4, relaxed in DFT, seen along a (left) and along b (right), with its conventional cell outlined. Polyhedra are drawn round Mn, Ni and Hg where four to nine neighbours enclose it.

Volume 11.31 Å³/atom. Energy +1.0 meV/atom above DFT's lowest, where the learned potential had +4.2 above its own lowest of these.
On the final k-mesh, 5×3×3, the largest force is 0.026 eV/Å.
The gap is 1.11 eV, and the smallest direct one 1.20 eV.
The valence top lies at V in the up spin, and is 52% O p, 38% Ni d and 9% Mn d. Its inverse masses along x, y and z are 0.17, 0.19 and 0.33 per electron mass.
The conduction bottom lies at X in the up spin, and is 59% Mn d, 23% O p, 6% Hg s and 6% O s. Its inverse masses along x, y and z are 0.84, 0.09 and 0.97 per electron mass.
The net moment's size is 24.00 μB for the 30 atoms, with O 0.04 to 0.11, Mn 2.78 to 2.83 and Ni 1.66 to 1.67 in the atoms' spheres.
The relaxation and the bands in r²SCAN+rVV10 took 6513 s on 16 CPU cores (AMD EPYC).
The bands nearest the valence top, in eV from it, for the up spin:
Γ: -0.92 -0.81 -0.51 -0.48 -0.34 -0.29 -0.21 -0.04 1.60 1.64 1.72 2.01 2.04 2.05 2.20 2.34
X: -1.01 -0.89 -0.77 -0.49 -0.36 -0.30 -0.20 -0.09 1.11 1.60 1.81 1.89 1.91 2.03 2.12 2.26
Y: -0.92 -0.84 -0.62 -0.47 -0.38 -0.24 -0.13 -0.10 1.40 1.76 1.84 2.00 2.16 2.19 2.20 2.34
Z: -0.87 -0.86 -0.66 -0.41 -0.33 -0.32 -0.20 -0.03 1.47 1.69 1.77 1.97 2.10 2.12 2.29 2.32
R: -0.84 -0.82 -0.67 -0.56 -0.44 -0.39 -0.16 -0.06 1.34 1.39 1.69 1.82 1.95 2.04 2.22 2.28
T: -0.94 -0.84 -0.73 -0.43 -0.30 -0.26 -0.16 -0.08 1.63 1.70 1.79 1.84 2.19 2.21 2.24 2.37
U: -0.95 -0.81 -0.62 -0.60 -0.50 -0.38 -0.25 -0.11 1.26 1.35 1.49 1.97 1.99 2.12 2.19 2.25
V: -1.01 -0.85 -0.65 -0.56 -0.31 -0.31 -0.22 0.00 1.45 1.50 1.74 1.77 1.79 1.99 2.26 2.34
0.5 of the way from Γ to X: -0.96 -0.81 -0.62 -0.54 -0.36 -0.29 -0.16 -0.05 1.33 1.59 1.78 1.95 1.99 2.04 2.15 2.35
0.5 of the way from Y to Γ: -0.91 -0.85 -0.56 -0.47 -0.35 -0.26 -0.19 -0.06 1.49 1.68 1.88 1.90 2.10 2.13 2.22 2.34
0.5 of the way from Γ to Z: -0.94 -0.82 -0.58 -0.45 -0.33 -0.29 -0.21 -0.03 1.51 1.66 1.79 1.97 2.06 2.09 2.24 2.35
0.5 of the way from R to Γ: -0.90 -0.85 -0.62 -0.53 -0.35 -0.29 -0.15 -0.07 1.21 1.66 1.84 1.93 2.04 2.08 2.12 2.32
0.5 of the way from Γ to T: -0.94 -0.82 -0.63 -0.47 -0.33 -0.26 -0.19 -0.05 1.61 1.67 1.75 1.91 2.11 2.19 2.27 2.33
0.5 of the way from U to Γ: -0.88 -0.79 -0.64 -0.57 -0.39 -0.33 -0.19 -0.03 1.22 1.56 1.79 1.86 2.07 2.09 2.14 2.31
0.5 of the way from Γ to V: -0.97 -0.89 -0.60 -0.54 -0.32 -0.27 -0.15 -0.07 1.42 1.58 1.76 1.94 2.03 2.10 2.15 2.32
The bands nearest the valence top, in eV from it, for the down spin:
Γ: -1.00 -0.98 -0.67 -0.67 -0.64 -0.60 -0.52 -0.49 1.66 1.68 1.75 1.86 1.96 1.96 1.98 2.03
X: -1.02 -0.89 -0.71 -0.65 -0.63 -0.61 -0.55 -0.41 1.60 1.69 1.77 1.82 1.84 1.88 1.97 2.00
Y: -1.03 -0.92 -0.65 -0.65 -0.64 -0.60 -0.60 -0.44 1.54 1.71 1.79 1.90 1.93 1.98 1.99 2.05
Z: -1.04 -0.94 -0.68 -0.68 -0.64 -0.62 -0.50 -0.50 1.69 1.71 1.74 1.85 1.87 1.95 2.02 2.04
R: -1.03 -0.93 -0.72 -0.68 -0.67 -0.50 -0.44 -0.43 1.45 1.62 1.74 1.77 1.92 1.97 1.99 2.04
T: -0.99 -0.93 -0.73 -0.67 -0.64 -0.64 -0.62 -0.43 1.58 1.69 1.75 1.79 1.90 1.93 1.98 2.04
U: -1.06 -0.88 -0.71 -0.65 -0.61 -0.56 -0.52 -0.44 1.50 1.71 1.78 1.80 1.86 1.96 2.00 2.01
V: -0.99 -0.92 -0.70 -0.68 -0.64 -0.57 -0.48 -0.43 1.62 1.63 1.71 1.85 1.87 1.92 2.00 2.00
0.5 of the way from Γ to X: -1.04 -0.95 -0.70 -0.67 -0.64 -0.61 -0.51 -0.45 1.66 1.76 1.79 1.81 1.87 1.94 1.97 2.01
0.5 of the way from Y to Γ: -1.01 -0.95 -0.67 -0.65 -0.64 -0.61 -0.57 -0.46 1.60 1.68 1.80 1.88 1.91 1.98 2.00 2.02
0.5 of the way from Γ to Z: -1.01 -0.96 -0.68 -0.66 -0.64 -0.62 -0.52 -0.49 1.67 1.71 1.81 1.86 1.87 1.92 1.97 2.04
0.5 of the way from R to Γ: -1.04 -0.96 -0.70 -0.67 -0.64 -0.55 -0.51 -0.45 1.51 1.70 1.72 1.87 1.89 1.98 2.00 2.08
0.5 of the way from Γ to T: -0.99 -0.96 -0.69 -0.66 -0.63 -0.62 -0.59 -0.45 1.58 1.66 1.78 1.85 1.91 1.92 1.94 2.06
0.5 of the way from U to Γ: -1.04 -0.95 -0.70 -0.66 -0.63 -0.58 -0.50 -0.46 1.60 1.74 1.77 1.84 1.90 1.96 2.00 2.03
0.5 of the way from Γ to V: -1.04 -0.93 -0.70 -0.68 -0.65 -0.59 -0.50 -0.45 1.55 1.73 1.83 1.86 1.90 1.93 1.99 2.03
The density of states per eV and atom, smeared by 0.1 eV, against the energy in eV from the valence top. An orbital's share counts only what lies in the atoms' spheres. Energies with no states are left out. Columns: total, O p, Mn d, Ni d, Hg p, Hg d, up, down.
-8.0: 0.15 0.05 0.01 0.00 0.00 0.04 0.15 0.00
-7.8: 0.29 0.10 0.02 0.00 0.00 0.09 0.22 0.07
-7.6: 0.37 0.11 0.02 0.00 0.00 0.15 0.19 0.19
-7.4: 0.48 0.12 0.02 0.00 0.00 0.22 0.16 0.31
-7.2: 0.41 0.12 0.05 0.01 0.00 0.13 0.32 0.09
-7.0: 0.43 0.13 0.05 0.01 0.00 0.13 0.32 0.11
-6.8: 0.62 0.19 0.06 0.01 0.00 0.20 0.33 0.29
-6.6: 0.87 0.22 0.08 0.01 0.00 0.34 0.50 0.37
-6.4: 1.05 0.22 0.08 0.02 0.00 0.50 0.59 0.46
-6.2: 0.90 0.25 0.09 0.02 0.00 0.31 0.52 0.38
-6.0: 0.99 0.29 0.11 0.03 0.00 0.31 0.56 0.43
-5.8: 0.97 0.32 0.13 0.04 0.01 0.24 0.53 0.44
-5.6: 0.91 0.33 0.14 0.05 0.01 0.16 0.52 0.39
-5.4: 0.94 0.35 0.16 0.05 0.01 0.15 0.55 0.39
-5.2: 0.90 0.34 0.14 0.06 0.00 0.15 0.51 0.39
-5.0: 0.92 0.35 0.15 0.05 0.00 0.15 0.47 0.45
-4.8: 0.93 0.38 0.16 0.05 0.00 0.13 0.43 0.50
-4.6: 0.87 0.35 0.14 0.05 0.00 0.12 0.42 0.45
-4.4: 0.87 0.35 0.14 0.06 0.00 0.12 0.45 0.42
-4.2: 0.77 0.32 0.12 0.05 0.00 0.09 0.39 0.38
-4.0: 0.71 0.30 0.11 0.05 0.00 0.07 0.35 0.35
-3.8: 0.73 0.32 0.13 0.06 0.00 0.05 0.38 0.35
-3.6: 0.74 0.33 0.13 0.06 0.00 0.05 0.42 0.32
-3.4: 0.81 0.37 0.14 0.07 0.01 0.05 0.43 0.38
-3.2: 0.83 0.40 0.13 0.07 0.01 0.04 0.38 0.45
-3.0: 0.80 0.39 0.14 0.06 0.01 0.04 0.35 0.45
-2.8: 0.79 0.37 0.15 0.07 0.01 0.03 0.38 0.42
-2.6: 0.87 0.39 0.19 0.09 0.01 0.04 0.47 0.40
-2.4: 0.84 0.39 0.17 0.09 0.00 0.04 0.46 0.39
-2.2: 0.83 0.36 0.18 0.11 0.00 0.03 0.51 0.32
-2.0: 0.86 0.34 0.17 0.18 0.00 0.03 0.58 0.28
-1.8: 0.86 0.34 0.15 0.21 0.00 0.03 0.60 0.26
-1.6: 0.84 0.32 0.15 0.22 0.00 0.03 0.62 0.22
-1.4: 0.82 0.30 0.14 0.25 0.00 0.03 0.64 0.19
-1.2: 0.72 0.23 0.12 0.27 0.00 0.01 0.55 0.17
-1.0: 0.66 0.20 0.10 0.28 0.00 0.01 0.38 0.29
-0.8: 0.50 0.14 0.06 0.23 0.00 0.01 0.25 0.26
-0.6: 0.81 0.17 0.06 0.48 0.00 0.01 0.23 0.58
-0.4: 0.52 0.15 0.05 0.26 0.00 0.01 0.30 0.22
-0.2: 0.30 0.13 0.02 0.11 0.00 0.00 0.29 0.01
0.0: 0.14 0.06 0.01 0.05 0.00 0.00 0.14 0.00
0.2: 0.01 0.00 0.00 0.00 0.00 0.00 0.01 0.00
1.0: 0.01 0.00 0.00 0.00 0.00 0.00 0.01 0.00
1.2: 0.04 0.01 0.02 0.00 0.00 0.00 0.04 0.00
1.4: 0.16 0.03 0.09 0.01 0.00 0.00 0.12 0.04
1.6: 0.43 0.06 0.25 0.03 0.00 0.00 0.18 0.25
1.8: 0.74 0.09 0.48 0.05 0.00 0.00 0.24 0.51
2.0: 0.98 0.13 0.65 0.07 0.00 0.00 0.31 0.67
2.2: 0.96 0.15 0.61 0.06 0.01 0.01 0.35 0.60
2.4: 0.88 0.15 0.57 0.05 0.00 0.00 0.29 0.59
2.6: 0.81 0.17 0.51 0.04 0.00 0.00 0.31 0.50
2.8: 0.44 0.09 0.25 0.04 0.00 0.00 0.15 0.29
3.0: 0.26 0.05 0.10 0.06 0.00 0.00 0.03 0.24
3.2: 0.38 0.07 0.10 0.14 0.00 0.01 0.04 0.35
3.4: 0.47 0.09 0.15 0.15 0.00 0.00 0.03 0.44
3.6: 0.45 0.10 0.21 0.07 0.00 0.00 0.04 0.41
3.8: 0.56 0.13 0.28 0.04 0.01 0.01 0.08 0.47
4.0: 0.50 0.14 0.26 0.02 0.00 0.01 0.08 0.42
4.2: 0.42 0.12 0.18 0.01 0.00 0.01 0.12 0.29
4.4: 0.17 0.05 0.05 0.00 0.00 0.01 0.07 0.10
4.6: 0.11 0.04 0.04 0.00 0.00 0.00 0.00 0.11
4.8: 0.16 0.05 0.05 0.00 0.00 0.01 0.00 0.16
5.0: 0.08 0.03 0.02 0.00 0.00 0.00 0.00 0.08
5.8: 0.04 0.01 0.00 0.00 0.01 0.00 0.03 0.00
6.0: 0.07 0.01 0.00 0.00 0.02 0.00 0.04 0.03
6.2: 0.16 0.03 0.00 0.00 0.05 0.00 0.11 0.05
6.4: 0.19 0.03 0.01 0.00 0.06 0.00 0.09 0.11
6.6: 0.12 0.02 0.00 0.00 0.04 0.00 0.03 0.09
6.8: 0.07 0.01 0.00 0.00 0.02 0.00 0.04 0.03
7.0: 0.06 0.01 0.00 0.00 0.02 0.00 0.04 0.03
7.2: 0.06 0.01 0.00 0.00 0.01 0.00 0.05 0.02
7.4: 0.11 0.02 0.00 0.00 0.02 0.00 0.07 0.04
7.6: 0.12 0.02 0.00 0.00 0.02 0.00 0.06 0.07
7.8: 0.15 0.02 0.00 0.00 0.03 0.00 0.07 0.08
8.0: 0.16 0.02 0.00 0.00 0.03 0.00 0.08 0.08
8.2: 0.16 0.02 0.00 0.00 0.03 0.00 0.10 0.06
8.4: 0.23 0.03 0.00 0.00 0.05 0.00 0.13 0.10
8.6: 0.27 0.04 0.00 0.00 0.06 0.00 0.14 0.14
8.8: 0.21 0.03 0.00 0.00 0.05 0.00 0.10 0.11
9.0: 0.20 0.03 0.00 0.00 0.04 0.00 0.10 0.10
9.2: 0.20 0.03 0.00 0.00 0.04 0.00 0.08 0.12
9.4: 0.16 0.03 0.00 0.00 0.03 0.00 0.07 0.09
9.6: 0.16 0.02 0.00 0.00 0.03 0.00 0.08 0.08
9.8: 0.13 0.02 0.00 0.00 0.02 0.00 0.07 0.06
10.0: 0.15 0.02 0.00 0.00 0.02 0.00 0.07 0.07
10.2: 0.15 0.02 0.00 0.00 0.02 0.00 0.10 0.05
10.4: 0.16 0.02 0.00 0.00 0.02 0.00 0.09 0.07

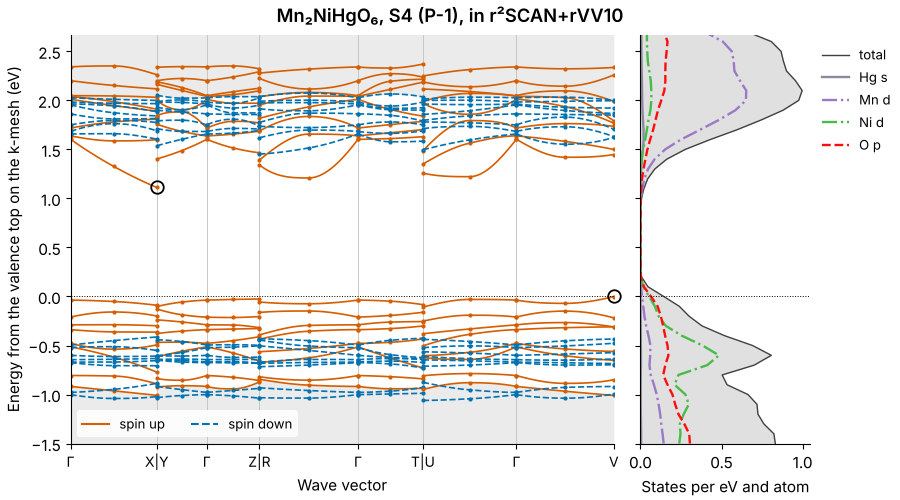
Bands and density of states of S4, in its cell of 30 atoms. The gap is 1.11 eV and indirect. The valence top lies at V with most weight on O p, and the conduction bottom at X with most on Mn d. Dots are calculated levels and lines join them in order of energy; only 16 bands round the valence top were kept for each spin, and any others lie in the grey areas. Rings mark the band edges.

S5, an ordered state, has 20 atoms in the cell that was calculated.
Its relaxation, from the learned potential's structure, with the volume in Å³/atom, the pressure in GPa, the largest force in eV/Å and the energy in meV/atom above the last step's:
12.552 -0.46 0.272 +1.12
12.515 +0.02 0.045 +0.04
12.518 +0.19 0.004 +0.02
12.545 +0.24 0.037 +0.03
12.655 -0.94 0.103 +0.48
12.562 -0.26 0.025 +0.03
12.555 -0.12 0.011 +0.02
12.547 -0.08 0.005 0.00
Relaxed:
P-1; a 5.763, b 6.424, c 7.607, α 108.4, β 100.4, γ 102.8
Mn 2i 0.930 0.000 0.666
Mn 2i 0.255 0.007 0.997
Ni 2i 0.583 0.988 0.327
Hg 1h 0.500 0.500 0.500
Hg 1c 0.000 0.500 0.000
O 2i 0.401 0.174 0.485
O 2i 0.929 0.170 0.506
O 2i 0.421 0.830 0.849
O 2i 0.921 0.832 0.837
O 2i 0.237 0.179 0.842
O 2i 0.770 0.177 0.840
Mn has 6 O at 1.85–1.96 Å; Ni has 6 O at 2.00–2.04 Å; Hg has 2 O at 2.00–2.04 Å.
By those neighbours, the Mn polyhedra share edges with one another and form sheets; the Ni polyhedra share edges with one another and form isolated groups; no two Hg share an anion. All the bonds between cations and anions together form a three-dimensional network.

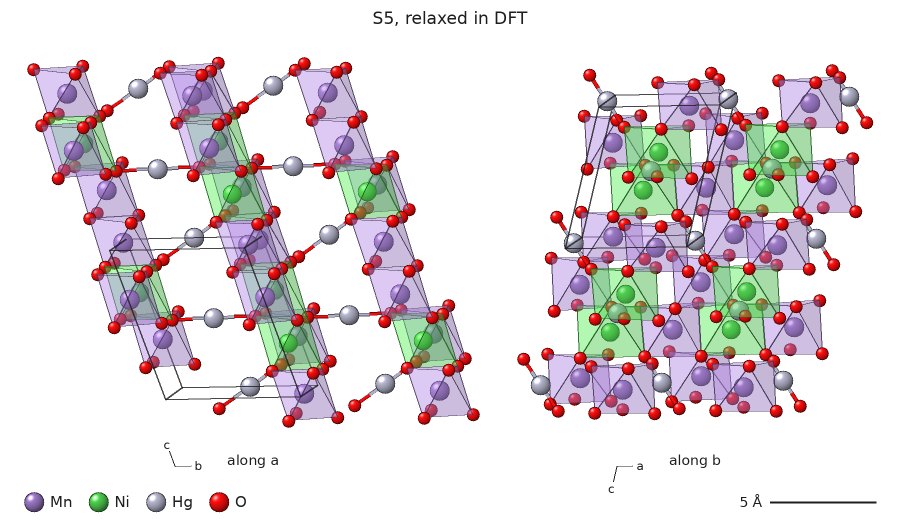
S5, relaxed in DFT, seen along a (left) and along b (right), with its conventional cell outlined. Polyhedra are drawn round Mn and Ni.

Volume 12.55 Å³/atom. Energy +5.7 meV/atom above DFT's lowest, where the learned potential had +4.9 above its own lowest of these.
On the final k-mesh, 4×4×4, the largest force is 0.022 eV/Å.
The gap is 1.17 eV, and the smallest direct one 1.36 eV.
The valence top lies at Γ in the up spin, and is 51% O p, 40% Ni d and 6% Mn d. Its inverse masses along x, y and z are 0.86, 0.37 and 0.22 per electron mass.
The conduction bottom lies at Y in the down spin, and is 87% Mn d and 6% O p. Its inverse masses along x, y and z are 0.86, 0.10 and 0.23 per electron mass.
The net moment's size is 16.00 μB for the 20 atoms, with O 0.01 to 0.10, Mn 2.81 to 2.82 and Ni 1.67 in the atoms' spheres.
The relaxation and the bands in r²SCAN+rVV10 took 5053 s on 16 CPU cores (AMD EPYC).
The bands nearest the valence top, in eV from it, for the up spin:
Γ: -1.54 -1.53 -1.44 -1.43 -0.58 -0.48 -0.26 0.00 1.44 1.61 1.79 1.96 1.99 2.23 2.27 2.34
X: -1.41 -1.37 -1.27 -1.27 -0.87 -0.87 -0.48 -0.30 1.47 1.50 1.57 1.67 1.76 1.90 1.95 2.28
Y: -1.46 -1.41 -1.36 -1.33 -0.56 -0.42 -0.15 -0.13 1.61 1.68 1.77 1.93 1.98 2.10 2.27 2.44
Z: -1.55 -1.44 -1.33 -1.29 -0.88 -0.49 -0.20 -0.13 1.23 1.72 1.83 1.96 2.03 2.25 2.31 2.48
R_2: -1.45 -1.33 -1.32 -1.27 -0.87 -0.73 -0.50 -0.47 1.43 1.44 1.62 1.67 1.76 2.07 2.17 2.21
T_2: -1.43 -1.42 -1.27 -1.20 -0.67 -0.53 -0.22 -0.14 1.55 1.58 1.78 1.79 1.99 2.10 2.30 2.45
U_2: -1.39 -1.36 -1.26 -1.23 -0.78 -0.74 -0.56 -0.40 1.44 1.55 1.59 1.61 1.85 1.96 2.00 2.28
V_2: -1.49 -1.44 -1.37 -1.33 -0.97 -0.79 -0.52 -0.31 1.19 1.46 1.53 1.79 1.87 2.10 2.16 2.21
0.5 of the way from Γ to X: -1.52 -1.42 -1.39 -1.37 -0.69 -0.55 -0.47 -0.17 1.48 1.57 1.66 1.88 1.91 2.04 2.08 2.35
0.5 of the way from Y to Γ: -1.54 -1.47 -1.40 -1.35 -0.60 -0.45 -0.22 -0.04 1.49 1.68 1.79 1.97 2.01 2.14 2.29 2.46
0.5 of the way from Γ to Z: -1.56 -1.45 -1.40 -1.36 -0.76 -0.45 -0.19 -0.10 1.33 1.70 1.79 1.96 2.03 2.25 2.32 2.48
0.5 of the way from R_2 to Γ: -1.44 -1.38 -1.36 -1.29 -0.59 -0.53 -0.46 -0.24 1.43 1.61 1.76 1.88 1.94 1.96 2.06 2.29
0.5 of the way from Γ to T_2: -1.53 -1.42 -1.41 -1.33 -0.69 -0.45 -0.25 -0.06 1.42 1.71 1.74 1.92 2.04 2.13 2.28 2.47
0.5 of the way from U_2 to Γ: -1.47 -1.43 -1.42 -1.33 -0.63 -0.57 -0.39 -0.26 1.41 1.57 1.73 1.89 1.95 2.07 2.14 2.34
0.5 of the way from Γ to V_2: -1.53 -1.47 -1.42 -1.32 -0.72 -0.54 -0.40 -0.22 1.38 1.54 1.70 1.91 2.00 2.05 2.19 2.32
The bands nearest the valence top, in eV from it, for the down spin:
Γ: -2.03 -1.95 -1.02 -0.93 -0.88 -0.87 -0.83 -0.61 1.25 1.37 1.50 1.58 1.61 1.75 1.81 1.84
X: -2.12 -1.94 -0.96 -0.89 -0.80 -0.69 -0.65 -0.58 1.43 1.44 1.62 1.72 1.76 1.88 1.90 1.98
Y: -2.13 -1.94 -1.00 -0.94 -0.84 -0.83 -0.77 -0.59 1.17 1.25 1.63 1.65 1.69 1.74 1.79 1.84
Z: -1.89 -1.77 -0.98 -0.93 -0.93 -0.83 -0.76 -0.56 1.25 1.41 1.44 1.52 1.69 1.82 1.90 1.98
R_2: -2.10 -1.98 -0.97 -0.92 -0.77 -0.71 -0.60 -0.59 1.45 1.47 1.63 1.69 1.72 1.87 1.95 1.99
T_2: -2.34 -2.30 -0.95 -0.90 -0.85 -0.85 -0.74 -0.57 1.20 1.28 1.61 1.67 1.74 1.83 1.86 1.98
U_2: -2.12 -2.02 -0.95 -0.85 -0.79 -0.75 -0.61 -0.58 1.53 1.57 1.67 1.70 1.82 1.83 1.89 2.03
V_2: -2.14 -1.82 -1.00 -0.91 -0.77 -0.76 -0.63 -0.61 1.41 1.41 1.53 1.66 1.69 1.80 1.87 1.97
0.5 of the way from Γ to X: -2.17 -2.04 -0.97 -0.88 -0.84 -0.80 -0.75 -0.60 1.39 1.45 1.54 1.60 1.65 1.78 1.83 1.96
0.5 of the way from Y to Γ: -2.15 -2.01 -1.00 -0.93 -0.86 -0.85 -0.79 -0.60 1.21 1.30 1.58 1.64 1.65 1.73 1.78 1.86
0.5 of the way from Γ to Z: -1.95 -1.85 -1.01 -0.92 -0.91 -0.85 -0.78 -0.58 1.25 1.39 1.47 1.55 1.69 1.81 1.89 1.93
0.5 of the way from R_2 to Γ: -2.08 -2.02 -0.93 -0.88 -0.83 -0.79 -0.73 -0.60 1.39 1.46 1.53 1.60 1.74 1.81 1.87 1.92
0.5 of the way from Γ to T_2: -2.19 -2.12 -0.99 -0.90 -0.88 -0.84 -0.78 -0.59 1.23 1.31 1.55 1.64 1.71 1.80 1.83 1.89
0.5 of the way from U_2 to Γ: -2.19 -2.09 -0.98 -0.87 -0.84 -0.82 -0.73 -0.58 1.45 1.50 1.52 1.63 1.69 1.79 1.85 1.92
0.5 of the way from Γ to V_2: -2.17 -2.09 -0.98 -0.89 -0.84 -0.83 -0.73 -0.60 1.31 1.46 1.56 1.59 1.69 1.71 1.77 1.97
The density of states per eV and atom, smeared by 0.1 eV, against the energy in eV from the valence top. An orbital's share counts only what lies in the atoms' spheres. Energies with no states are left out. Columns: total, O p, Mn d, Ni d, Hg p, Hg d, up, down.
-8.0: 0.07 0.02 0.01 0.00 0.00 0.02 0.07 0.00
-7.8: 0.17 0.05 0.02 0.00 0.00 0.05 0.17 0.00
-7.6: 0.46 0.11 0.03 0.00 0.00 0.20 0.35 0.10
-7.4: 0.88 0.18 0.04 0.01 0.00 0.46 0.39 0.49
-7.2: 0.53 0.10 0.03 0.01 0.00 0.28 0.16 0.37
-7.0: 0.28 0.08 0.05 0.01 0.00 0.06 0.24 0.04
-6.8: 0.41 0.12 0.08 0.01 0.00 0.09 0.40 0.02
-6.6: 0.88 0.19 0.10 0.01 0.00 0.37 0.61 0.26
-6.4: 1.60 0.25 0.11 0.02 0.01 0.93 0.83 0.77
-6.2: 1.06 0.28 0.12 0.03 0.01 0.39 0.66 0.40
-6.0: 1.00 0.38 0.17 0.04 0.01 0.14 0.61 0.39
-5.8: 1.04 0.42 0.19 0.04 0.01 0.11 0.55 0.49
-5.6: 0.94 0.39 0.16 0.05 0.01 0.09 0.46 0.48
-5.4: 0.93 0.40 0.16 0.06 0.01 0.08 0.44 0.50
-5.2: 0.94 0.41 0.17 0.06 0.01 0.08 0.44 0.50
-5.0: 0.80 0.35 0.13 0.05 0.00 0.07 0.41 0.39
-4.8: 0.77 0.34 0.12 0.05 0.00 0.07 0.37 0.40
-4.6: 0.73 0.32 0.12 0.04 0.00 0.06 0.39 0.35
-4.4: 0.84 0.37 0.14 0.05 0.00 0.07 0.44 0.40
-4.2: 0.84 0.36 0.14 0.05 0.00 0.07 0.46 0.38
-4.0: 0.78 0.36 0.12 0.06 0.00 0.06 0.40 0.38
-3.8: 0.73 0.35 0.09 0.05 0.00 0.04 0.31 0.42
-3.6: 0.80 0.39 0.11 0.06 0.00 0.04 0.37 0.42
-3.4: 0.79 0.40 0.11 0.05 0.00 0.04 0.37 0.42
-3.2: 0.77 0.40 0.12 0.05 0.00 0.03 0.35 0.42
-3.0: 0.90 0.43 0.19 0.06 0.00 0.03 0.42 0.48
-2.8: 0.92 0.41 0.24 0.06 0.00 0.02 0.57 0.35
-2.6: 0.80 0.39 0.17 0.07 0.00 0.02 0.42 0.38
-2.4: 0.86 0.40 0.18 0.09 0.00 0.02 0.48 0.38
-2.2: 0.92 0.40 0.21 0.14 0.00 0.02 0.60 0.31
-2.0: 0.83 0.35 0.18 0.16 0.00 0.01 0.61 0.22
-1.8: 0.61 0.22 0.14 0.16 0.00 0.01 0.53 0.08
-1.6: 0.63 0.18 0.11 0.26 0.00 0.00 0.62 0.00
-1.4: 0.71 0.21 0.12 0.30 0.00 0.01 0.71 0.00
-1.2: 0.28 0.08 0.05 0.12 0.00 0.00 0.27 0.02
-1.0: 0.43 0.05 0.01 0.32 0.00 0.00 0.05 0.38
-0.8: 0.85 0.13 0.03 0.60 0.00 0.00 0.16 0.69
-0.6: 0.68 0.16 0.03 0.42 0.00 0.00 0.30 0.38
-0.4: 0.33 0.13 0.02 0.15 0.00 0.00 0.29 0.04
-0.2: 0.17 0.08 0.01 0.07 0.00 0.00 0.17 0.00
0.0: 0.04 0.02 0.00 0.02 0.00 0.00 0.04 0.00
1.0: 0.01 0.00 0.01 0.00 0.00 0.00 0.00 0.01
1.2: 0.15 0.01 0.11 0.00 0.00 0.00 0.03 0.12
1.4: 0.60 0.08 0.40 0.01 0.00 0.00 0.23 0.37
1.6: 0.91 0.13 0.60 0.03 0.00 0.01 0.37 0.55
1.8: 1.06 0.17 0.70 0.05 0.00 0.01 0.41 0.65
2.0: 1.18 0.21 0.79 0.04 0.00 0.01 0.45 0.73
2.2: 0.82 0.17 0.54 0.02 0.00 0.00 0.33 0.49
2.4: 0.35 0.09 0.19 0.02 0.00 0.00 0.16 0.19
2.6: 0.25 0.05 0.09 0.05 0.00 0.01 0.05 0.21
2.8: 0.26 0.04 0.08 0.06 0.00 0.01 0.03 0.23
3.0: 0.44 0.07 0.14 0.13 0.01 0.01 0.06 0.38
3.2: 0.62 0.12 0.22 0.16 0.01 0.01 0.08 0.54
3.4: 0.77 0.17 0.33 0.13 0.00 0.01 0.10 0.67
3.6: 0.66 0.17 0.31 0.06 0.00 0.01 0.10 0.56
3.8: 0.49 0.14 0.21 0.03 0.00 0.01 0.10 0.39
4.0: 0.18 0.05 0.06 0.01 0.00 0.01 0.01 0.17
4.2: 0.10 0.03 0.02 0.01 0.00 0.01 0.00 0.10
4.4: 0.13 0.04 0.03 0.01 0.00 0.01 0.00 0.13
4.6: 0.02 0.01 0.00 0.00 0.00 0.00 0.00 0.02
5.0: 0.02 0.00 0.00 0.00 0.00 0.00 0.02 0.00
5.2: 0.08 0.01 0.00 0.00 0.02 0.00 0.06 0.01
5.4: 0.15 0.02 0.01 0.00 0.04 0.00 0.09 0.06
5.6: 0.21 0.03 0.01 0.00 0.05 0.00 0.12 0.09
5.8: 0.17 0.03 0.01 0.00 0.04 0.00 0.06 0.11
6.0: 0.14 0.02 0.00 0.00 0.04 0.00 0.07 0.08
6.2: 0.16 0.02 0.00 0.00 0.05 0.00 0.09 0.07
6.4: 0.22 0.02 0.00 0.00 0.07 0.00 0.12 0.10
6.6: 0.20 0.02 0.00 0.00 0.06 0.00 0.08 0.12
6.8: 0.14 0.01 0.00 0.00 0.05 0.00 0.06 0.07
7.0: 0.12 0.01 0.00 0.00 0.04 0.00 0.05 0.07
7.2: 0.07 0.01 0.00 0.00 0.02 0.00 0.03 0.03
7.4: 0.10 0.01 0.00 0.00 0.03 0.00 0.07 0.03
7.6: 0.14 0.01 0.00 0.00 0.04 0.00 0.06 0.08
7.8: 0.10 0.01 0.00 0.00 0.02 0.00 0.04 0.06
8.0: 0.05 0.01 0.00 0.00 0.01 0.00 0.03 0.02
8.2: 0.12 0.01 0.00 0.00 0.04 0.00 0.07 0.05
8.4: 0.12 0.02 0.00 0.00 0.03 0.00 0.06 0.06
8.6: 0.10 0.02 0.00 0.00 0.01 0.00 0.06 0.04
8.8: 0.12 0.02 0.00 0.00 0.01 0.00 0.06 0.06
9.0: 0.12 0.02 0.00 0.00 0.01 0.00 0.05 0.06

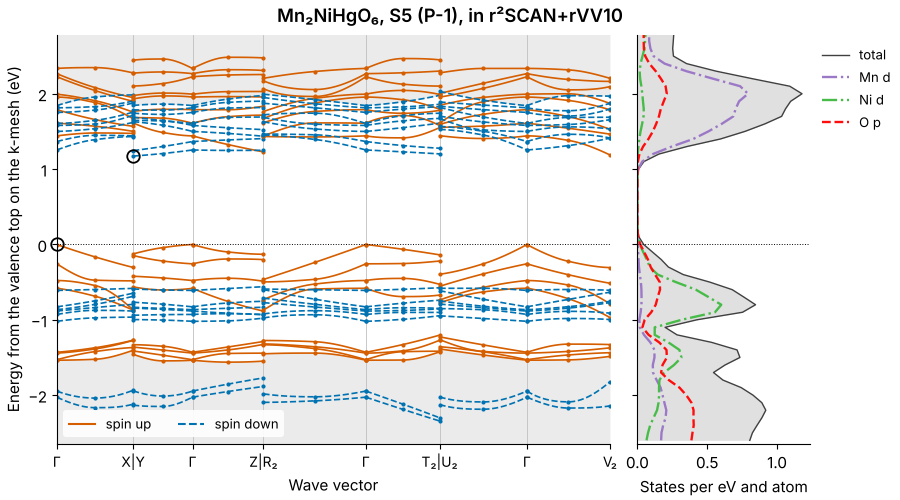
Bands and density of states of S5, in its cell of 20 atoms. The gap is 1.17 eV and indirect. The valence top lies at Γ with most weight on O p, and the conduction bottom at Y with most on Mn d. Dots are calculated levels and lines join them in order of energy; only 16 bands round the valence top were kept for each spin, and any others lie in the grey areas. Rings mark the band edges.

S691, an ordered state, has 20 atoms in the cell that was calculated.
Its relaxation, from the learned potential's structure, with the volume in Å³/atom, the pressure in GPa, the largest force in eV/Å and the energy in meV/atom above the last step's:
11.860 -0.03 0.142 +1.21
11.887 -0.04 0.033 +0.02
11.889 +0.05 0.004 0.00
Relaxed:
P3; a 4.955, b 4.955, c 11.182, α 90.0, β 90.0, γ 120.0
Mn 1c 0.667 0.333 0.487
Mn 1c 0.667 0.333 0.014
Mn 1b 0.333 0.667 0.507
Mn 1a 0.000 0.000 0.004
Ni 1b 0.333 0.667 0.988
Ni 1a 0.000 0.000 0.497
Hg 1c 0.667 0.333 0.750
Hg 1b 0.333 0.667 0.243
O 3d 0.695 0.660 0.913
O 3d 0.360 0.348 0.589
O 3d 0.329 0.319 0.096
O 3d 0.348 0.988 0.406
Mn has 6 O at 1.88–1.93 Å; Ni has 6 O at 1.99–2.09 Å; Hg has 6 O at 2.38–2.39 Å.
By those neighbours, the Mn polyhedra share edges with one another and form sheets; no two Ni share an anion; no two Hg share an anion. All the bonds between cations and anions together form a three-dimensional network.

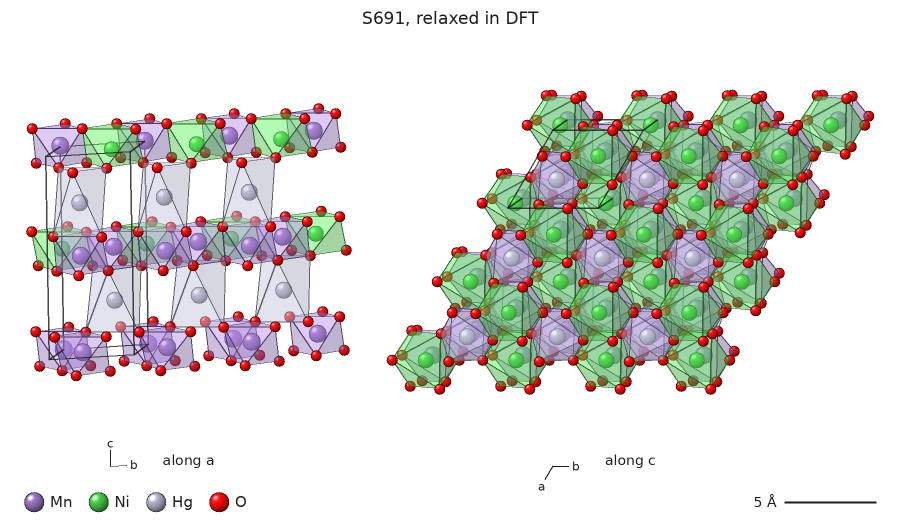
S691, relaxed in DFT, seen along a (left) and along c (right), with its conventional cell outlined. Polyhedra are drawn round Mn, Ni and Hg.

Volume 11.89 Å³/atom. Energy +37.5 meV/atom above DFT's lowest, where the learned potential had +35.2 above its own lowest of these.
On the final k-mesh, 6×6×2, the largest force is 0.007 eV/Å.
The gap is 1.16 eV, and the smallest direct one 1.22 eV.
The valence top lies at A in the up spin, and is 48% O p, 41% Ni d, 6% Mn d and 4% Hg d. Its inverse masses along x, y and z are 0.08, 0.07 and 0.05 per electron mass.
The conduction bottom lies at L in the up spin, and is 55% Mn d, 23% O p, 14% Hg s and 6% O s. Its inverse masses along x, y and z are 1.23, 0.63 and 0.90 per electron mass.
The net moment's size is 16.00 μB for the 20 atoms, with O 0.05 to 0.11, Mn 2.80 to 2.82 and Ni 1.67 in the atoms' spheres.
The relaxation and the bands in r²SCAN+rVV10 took 4386 s on 16 CPU cores (Intel(R) Xeon(R) Processor).
The bands nearest the valence top, in eV from it, for the up spin:
Γ: -1.14 -1.14 -0.99 -0.99 -0.23 -0.23 -0.01 -0.01 2.01 2.02 2.02 2.08 2.08 2.62 2.62 2.68
M: -1.17 -1.05 -0.92 -0.80 -0.42 -0.36 -0.29 -0.08 1.31 1.61 1.93 2.13 2.18 2.36 2.42 2.44
K: -1.25 -1.16 -1.11 -0.98 -0.37 -0.27 -0.20 -0.20 1.30 1.69 1.74 2.06 2.13 2.25 2.72 2.73
A: -1.21 -1.21 -1.00 -1.00 -0.21 -0.21 0.00 0.00 1.96 1.96 2.15 2.15 2.48 2.63 2.63 2.66
L: -1.12 -1.07 -0.90 -0.86 -0.41 -0.33 -0.30 -0.06 1.16 1.74 1.98 2.07 2.20 2.32 2.42 2.46
H: -1.20 -1.13 -1.09 -0.86 -0.54 -0.29 -0.22 -0.10 1.29 1.67 1.72 2.10 2.17 2.26 2.72 2.73
H_2: -1.20 -1.13 -1.09 -0.86 -0.54 -0.29 -0.22 -0.10 1.29 1.67 1.72 2.10 2.17 2.26 2.72 2.73
0.5 of the way from Γ to M: -1.21 -1.04 -1.00 -0.87 -0.28 -0.25 -0.10 -0.04 1.71 1.86 1.97 2.14 2.22 2.35 2.43 2.54
0.5 of the way from M to K: -1.19 -1.09 -1.03 -0.99 -0.39 -0.32 -0.26 -0.11 1.32 1.66 1.80 2.09 2.17 2.26 2.57 2.64
0.5 of the way from K to Γ: -1.17 -1.06 -0.99 -0.93 -0.30 -0.24 -0.15 -0.04 1.65 1.76 2.00 2.10 2.19 2.21 2.55 2.62
0.5 of the way from Γ to A: -1.20 -1.15 -1.00 -0.99 -0.23 -0.21 -0.01 0.00 1.98 2.00 2.11 2.13 2.17 2.61 2.62 2.67
0.5 of the way from A to L: -1.13 -1.07 -1.01 -0.98 -0.27 -0.25 -0.10 -0.05 1.61 1.99 2.05 2.10 2.15 2.27 2.52 2.55
0.5 of the way from L to H: -1.18 -1.08 -1.03 -0.85 -0.51 -0.36 -0.20 -0.09 1.25 1.70 1.84 2.07 2.18 2.29 2.57 2.64
0.5 of the way from H to A: -1.11 -1.08 -0.99 -0.94 -0.32 -0.27 -0.15 -0.04 1.55 1.84 2.00 2.10 2.19 2.23 2.57 2.60
0.5 of the way from L to M: -1.15 -1.06 -0.91 -0.83 -0.42 -0.34 -0.30 -0.06 1.23 1.68 1.96 2.07 2.20 2.35 2.41 2.45
0.5 of the way from H to K: -1.19 -1.18 -1.13 -0.95 -0.39 -0.23 -0.19 -0.18 1.29 1.69 1.75 2.05 2.12 2.23 2.72 2.73
0.5 of the way from K to H_2: -1.19 -1.19 -1.07 -0.88 -0.52 -0.33 -0.22 -0.11 1.30 1.68 1.72 2.11 2.19 2.27 2.72 2.73
The bands nearest the valence top, in eV from it, for the down spin:
Γ: -1.50 -1.50 -0.67 -0.67 -0.65 -0.59 -0.59 -0.57 1.48 1.82 1.89 1.98 1.98 2.01 2.01 2.42
M: -1.67 -1.32 -0.69 -0.58 -0.57 -0.48 -0.46 -0.35 1.52 1.68 1.86 1.93 1.97 2.01 2.13 2.23
K: -1.69 -1.68 -0.77 -0.64 -0.63 -0.57 -0.42 -0.34 1.57 1.74 1.90 1.90 1.93 2.00 2.04 2.07
A: -1.51 -1.51 -0.69 -0.69 -0.64 -0.58 -0.58 -0.56 1.73 1.83 1.98 1.98 2.02 2.02 2.11 2.21
L: -1.51 -1.44 -0.68 -0.59 -0.56 -0.53 -0.42 -0.35 1.49 1.70 1.88 1.91 1.96 2.03 2.07 2.27
H: -1.66 -1.37 -0.71 -0.65 -0.63 -0.62 -0.41 -0.36 1.58 1.72 1.90 1.92 1.93 1.99 2.04 2.07
H_2: -1.66 -1.37 -0.71 -0.65 -0.63 -0.62 -0.41 -0.36 1.58 1.72 1.90 1.92 1.93 1.99 2.04 2.07
0.5 of the way from Γ to M: -1.82 -1.60 -0.63 -0.62 -0.54 -0.52 -0.48 -0.41 1.53 1.82 1.86 1.94 2.00 2.07 2.12 2.31
0.5 of the way from M to K: -1.68 -1.44 -0.72 -0.61 -0.60 -0.53 -0.43 -0.35 1.55 1.71 1.87 1.93 1.96 2.02 2.07 2.13
0.5 of the way from K to Γ: -1.79 -1.53 -0.68 -0.61 -0.54 -0.52 -0.47 -0.40 1.54 1.82 1.87 1.93 1.98 2.07 2.10 2.25
0.5 of the way from Γ to A: -1.52 -1.49 -0.69 -0.67 -0.64 -0.59 -0.58 -0.57 1.62 1.82 1.93 1.98 1.98 2.02 2.02 2.37
0.5 of the way from A to L: -1.91 -1.78 -0.64 -0.62 -0.53 -0.52 -0.46 -0.42 1.73 1.77 1.88 1.96 1.99 2.05 2.13 2.19
0.5 of the way from L to H: -1.61 -1.38 -0.69 -0.63 -0.59 -0.58 -0.42 -0.35 1.54 1.71 1.89 1.92 1.97 1.99 2.07 2.13
0.5 of the way from H to A: -1.84 -1.71 -0.68 -0.59 -0.54 -0.52 -0.46 -0.40 1.71 1.77 1.89 1.95 1.98 2.03 2.10 2.13
0.5 of the way from L to M: -1.59 -1.37 -0.68 -0.59 -0.56 -0.50 -0.45 -0.35 1.50 1.69 1.87 1.92 1.96 2.02 2.09 2.26
0.5 of the way from H to K: -1.66 -1.46 -0.74 -0.63 -0.61 -0.58 -0.42 -0.36 1.58 1.74 1.91 1.93 1.93 1.98 2.04 2.07
0.5 of the way from K to H_2: -1.68 -1.49 -0.75 -0.66 -0.65 -0.60 -0.41 -0.33 1.57 1.73 1.90 1.90 1.93 2.01 2.04 2.07
The density of states per eV and atom, smeared by 0.1 eV, against the energy in eV from the valence top. An orbital's share counts only what lies in the atoms' spheres. Energies with no states are left out. Columns: total, O p, Mn d, Ni d, Hg d, up, down.
-7.8: 0.07 0.02 0.01 0.00 0.01 0.07 0.00
-7.6: 0.24 0.08 0.04 0.00 0.04 0.24 0.00
-7.4: 0.32 0.10 0.05 0.00 0.06 0.29 0.03
-7.2: 0.55 0.17 0.06 0.01 0.14 0.33 0.22
-7.0: 0.65 0.20 0.06 0.01 0.20 0.36 0.30
-6.8: 0.77 0.22 0.06 0.01 0.28 0.35 0.42
-6.6: 0.75 0.21 0.06 0.01 0.28 0.32 0.43
-6.4: 0.62 0.19 0.08 0.01 0.18 0.47 0.15
-6.2: 0.96 0.28 0.11 0.03 0.30 0.64 0.32
-6.0: 1.14 0.28 0.10 0.03 0.46 0.54 0.60
-5.8: 0.97 0.26 0.11 0.03 0.35 0.51 0.46
-5.6: 1.01 0.33 0.15 0.04 0.26 0.57 0.45
-5.4: 1.13 0.35 0.17 0.04 0.30 0.65 0.48
-5.2: 1.11 0.35 0.17 0.06 0.29 0.70 0.41
-5.0: 1.05 0.37 0.15 0.06 0.23 0.54 0.51
-4.8: 0.98 0.37 0.14 0.05 0.18 0.43 0.55
-4.6: 0.94 0.39 0.15 0.06 0.12 0.49 0.46
-4.4: 0.88 0.38 0.13 0.05 0.10 0.43 0.45
-4.2: 0.72 0.33 0.10 0.04 0.08 0.31 0.42
-4.0: 0.70 0.32 0.10 0.04 0.06 0.33 0.37
-3.8: 0.67 0.30 0.10 0.06 0.05 0.33 0.33
-3.6: 0.79 0.34 0.15 0.08 0.05 0.46 0.33
-3.4: 0.82 0.39 0.13 0.08 0.04 0.42 0.39
-3.2: 0.79 0.40 0.11 0.06 0.03 0.33 0.46
-3.0: 0.73 0.38 0.11 0.05 0.03 0.32 0.42
-2.8: 0.83 0.42 0.15 0.06 0.04 0.43 0.40
-2.6: 0.87 0.42 0.18 0.07 0.04 0.47 0.39
-2.4: 0.93 0.41 0.24 0.08 0.04 0.55 0.39
-2.2: 0.92 0.41 0.23 0.09 0.04 0.55 0.37
-2.0: 0.87 0.37 0.20 0.11 0.05 0.54 0.33
-1.8: 0.88 0.36 0.18 0.16 0.06 0.56 0.32
-1.6: 0.73 0.27 0.13 0.18 0.04 0.53 0.20
-1.4: 0.73 0.25 0.11 0.25 0.03 0.60 0.12
-1.2: 0.69 0.21 0.12 0.26 0.02 0.67 0.01
-1.0: 0.54 0.18 0.11 0.17 0.02 0.53 0.00
-0.8: 0.30 0.07 0.03 0.16 0.01 0.15 0.16
-0.6: 0.82 0.11 0.02 0.61 0.01 0.04 0.78
-0.4: 0.78 0.18 0.04 0.48 0.01 0.28 0.50
-0.2: 0.50 0.20 0.03 0.20 0.01 0.45 0.05
0.0: 0.23 0.10 0.01 0.08 0.01 0.23 0.00
0.2: 0.01 0.00 0.00 0.00 0.00 0.01 0.00
1.2: 0.05 0.01 0.02 0.00 0.00 0.05 0.00
1.4: 0.15 0.03 0.07 0.00 0.00 0.10 0.06
1.6: 0.35 0.05 0.18 0.01 0.00 0.13 0.22
1.8: 0.75 0.10 0.48 0.02 0.00 0.25 0.50
2.0: 1.20 0.16 0.81 0.07 0.00 0.36 0.84
2.2: 0.92 0.18 0.57 0.04 0.00 0.47 0.45
2.4: 0.91 0.16 0.62 0.02 0.00 0.28 0.63
2.6: 0.78 0.17 0.50 0.02 0.00 0.33 0.45
2.8: 0.28 0.06 0.15 0.02 0.00 0.08 0.21
3.0: 0.23 0.05 0.07 0.05 0.00 0.04 0.19
3.2: 0.47 0.08 0.10 0.20 0.00 0.06 0.40
3.4: 0.57 0.12 0.14 0.21 0.00 0.10 0.47
3.6: 0.62 0.14 0.27 0.09 0.00 0.12 0.51
3.8: 0.72 0.18 0.37 0.06 0.00 0.12 0.60
4.0: 0.47 0.13 0.27 0.02 0.00 0.02 0.45
4.2: 0.23 0.07 0.12 0.01 0.00 0.00 0.23
4.4: 0.14 0.04 0.06 0.00 0.00 0.00 0.14
4.6: 0.13 0.04 0.05 0.00 0.00 0.00 0.13
4.8: 0.04 0.01 0.01 0.00 0.00 0.00 0.04
6.2: 0.04 0.01 0.00 0.00 0.00 0.04 0.00
6.4: 0.11 0.02 0.00 0.00 0.00 0.08 0.03
6.6: 0.15 0.03 0.01 0.00 0.00 0.07 0.09
6.8: 0.18 0.03 0.00 0.00 0.00 0.11 0.07
7.0: 0.17 0.03 0.01 0.00 0.00 0.07 0.10
7.2: 0.14 0.02 0.00 0.00 0.00 0.06 0.07
7.4: 0.18 0.02 0.00 0.00 0.00 0.11 0.07
7.6: 0.16 0.02 0.00 0.00 0.00 0.06 0.11
7.8: 0.10 0.01 0.00 0.00 0.00 0.06 0.04
8.0: 0.16 0.02 0.00 0.00 0.00 0.08 0.08
8.2: 0.16 0.02 0.00 0.00 0.00 0.08 0.08
8.4: 0.14 0.02 0.00 0.00 0.00 0.09 0.05
8.6: 0.17 0.02 0.00 0.00 0.00 0.08 0.09
8.8: 0.16 0.02 0.00 0.00 0.00 0.07 0.09
9.0: 0.17 0.02 0.00 0.00 0.00 0.10 0.07
9.2: 0.20 0.03 0.00 0.00 0.00 0.13 0.07

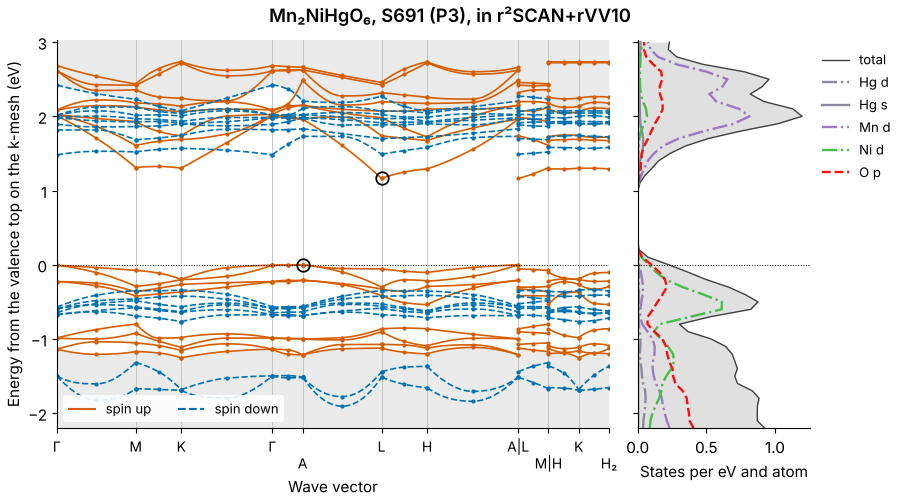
Bands and density of states of S691, in its cell of 20 atoms. The gap is 1.16 eV and indirect. The valence top lies at A with most weight on O p, and the conduction bottom at L with most on Mn d. Dots are calculated levels and lines join them in order of energy; only 16 bands round the valence top were kept for each spin, and any others lie in the grey areas. Rings mark the band edges.

S7, an ordered state that relaxes into another polymorph, has 60 atoms in the cell that was calculated.
Its relaxation, from the learned potential's structure, with the volume in Å³/atom, the pressure in GPa, the largest force in eV/Å and the energy in meV/atom above the last step's:
11.332 -0.07 0.304 +5.51
11.295 -0.06 0.156 +4.64
11.296 +0.07 0.104 +4.40
11.303 -0.08 0.086 +4.33
11.299 -0.03 0.054 +4.29
11.299 +0.04 0.052 +4.29
11.302 -0.01 0.136 +4.22
11.306 -0.07 0.366 +3.91
11.310 -0.06 0.680 +3.42
11.313 -0.09 1.148 +3.14
11.307 -0.07 1.085 +3.02
11.275 +0.37 0.937 +2.64
11.275 +0.38 0.934 +2.64
11.283 +0.38 0.829 +1.32
11.303 +0.17 0.413 +0.25
11.318 +0.02 0.186 +0.11
11.318 -0.01 0.044 0.00
11.318 -1.01 0.056 -0.01
11.258 +0.70 0.632 +1.47
11.318 -0.02 0.060 0.00
11.317 +0.03 0.020 0.00
Relaxed:
P-1; a 8.285, b 9.542, c 9.912, α 116.1, β 100.1, γ 95.8
Mn 2i 0.751 0.301 0.702
Mn 2i 0.626 0.413 0.986
Mn 2i 0.047 0.933 0.349
Mn 2i 0.751 0.301 0.202
Mn 2i 0.626 0.413 0.486
Mn 2i 0.047 0.933 0.849
Ni 1c 0.000 0.500 0.000
Ni 2i 0.855 0.182 0.929
Ni 1g 0.000 0.500 0.500
Ni 2i 0.855 0.182 0.429
Hg 2i 0.306 0.270 0.110
Hg 2i 0.500 0.000 0.250
Hg 2i 0.306 0.269 0.610
O 2i 0.841 0.400 0.097
O 2i 0.958 0.277 0.807
O 2i 0.752 0.094 0.552
O 2i 0.551 0.303 0.087
O 2i 0.765 0.491 0.887
O 2i 0.642 0.213 0.815
O 2i 0.150 0.032 0.752
O 2i 0.062 0.137 0.028
O 2i 0.591 0.605 0.119
O 2i 0.042 0.723 0.693
O 2i 0.841 0.400 0.597
O 2i 0.752 0.094 0.052
O 2i 0.551 0.304 0.588
O 2i 0.764 0.491 0.387
O 2i 0.642 0.212 0.315
O 2i 0.150 0.032 0.252
O 2i 0.062 0.137 0.528
O 2i 0.591 0.605 0.618
Mn has 6 O at 1.82–1.97 Å; Ni has 6 O at 2.01–2.13 Å; Hg has 2 or 4 O at 2.00–2.40 Å.
By those neighbours, the Mn polyhedra share edges with one another and form sheets; the Ni polyhedra share edges with one another and form isolated groups; no two Hg share an anion. All the bonds between cations and anions together form a three-dimensional network.

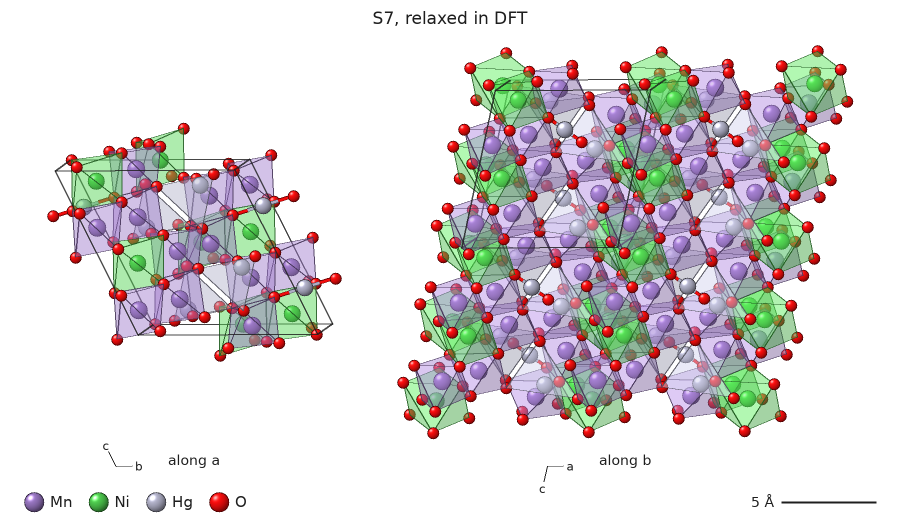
S7, relaxed in DFT, seen along a (left) and along b (right), with its conventional cell outlined. Polyhedra are drawn round Mn, Ni and Hg where four to nine neighbours enclose it.

Volume 11.32 Å³/atom. Energy +1.0 meV/atom above DFT's lowest, where the learned potential had +7.3 above its own lowest of these.
On the final k-mesh, 3×3×3, the largest force is 0.019 eV/Å.
The gap is 1.13 eV, and the smallest direct one 1.20 eV.
The valence top lies at k = (0.000, -0.333, 0.333) in the calculated cell's axes in the up spin, and is 52% O p, 37% Ni d and 9% Mn d. Its inverse masses along x, y and z are 0.23, 0.20 and 0.39 per electron mass.
The conduction bottom lies at k = (0.333, 0.000, 0.333) in the calculated cell's axes in the up spin, and is 60% Mn d, 22% O p, 6% Hg s and 6% O s. Its inverse masses along x, y and z are 0.91, 0.62 and 0.97 per electron mass.
The net moment's size is 48.00 μB for the 60 atoms, with O 0.04 to 0.11, Mn 2.78 to 2.83 and Ni 1.65 to 1.67 in the atoms' spheres.
The relaxation and the bands in r²SCAN+rVV10 took 25754 s on 16 CPU cores (AMD EPYC), not counting earlier runs of it.
The density of states per eV and atom, smeared by 0.1 eV, against the energy in eV from the valence top. An orbital's share counts only what lies in the atoms' spheres. Energies with no states are left out. Columns: total, O p, Mn d, Ni d, Hg p, Hg d, up, down.
-8.0: 0.17 0.06 0.02 0.00 0.00 0.05 0.17 0.00
-7.8: 0.31 0.10 0.02 0.00 0.00 0.10 0.21 0.10
-7.6: 0.38 0.10 0.02 0.00 0.00 0.16 0.18 0.20
-7.4: 0.46 0.11 0.02 0.00 0.00 0.21 0.16 0.30
-7.2: 0.40 0.12 0.05 0.01 0.00 0.12 0.33 0.07
-7.0: 0.44 0.14 0.05 0.01 0.00 0.13 0.32 0.12
-6.8: 0.62 0.19 0.06 0.01 0.00 0.20 0.33 0.29
-6.6: 0.90 0.22 0.08 0.01 0.00 0.37 0.51 0.39
-6.4: 1.02 0.22 0.08 0.02 0.00 0.48 0.58 0.44
-6.2: 0.90 0.26 0.10 0.02 0.00 0.30 0.52 0.38
-6.0: 1.00 0.30 0.12 0.03 0.01 0.31 0.56 0.44
-5.8: 0.96 0.32 0.13 0.04 0.01 0.24 0.53 0.44
-5.6: 0.91 0.34 0.14 0.05 0.01 0.16 0.52 0.40
-5.4: 0.94 0.35 0.15 0.06 0.01 0.15 0.56 0.38
-5.2: 0.90 0.34 0.14 0.05 0.00 0.15 0.51 0.39
-5.0: 0.92 0.36 0.15 0.05 0.00 0.15 0.47 0.45
-4.8: 0.93 0.37 0.16 0.05 0.00 0.13 0.44 0.49
-4.6: 0.88 0.36 0.14 0.05 0.00 0.12 0.43 0.45
-4.4: 0.86 0.35 0.13 0.06 0.00 0.11 0.45 0.42
-4.2: 0.75 0.32 0.12 0.05 0.00 0.09 0.38 0.38
-4.0: 0.72 0.31 0.12 0.05 0.00 0.07 0.36 0.36
-3.8: 0.73 0.32 0.13 0.06 0.00 0.06 0.39 0.34
-3.6: 0.73 0.32 0.13 0.06 0.00 0.05 0.41 0.31
-3.4: 0.82 0.38 0.14 0.07 0.01 0.05 0.43 0.39
-3.2: 0.83 0.40 0.13 0.07 0.01 0.04 0.37 0.46
-3.0: 0.80 0.39 0.14 0.07 0.01 0.04 0.35 0.45
-2.8: 0.80 0.37 0.15 0.07 0.01 0.03 0.38 0.41
-2.6: 0.88 0.40 0.19 0.09 0.01 0.04 0.47 0.41
-2.4: 0.83 0.38 0.17 0.09 0.00 0.04 0.46 0.38
-2.2: 0.83 0.36 0.18 0.12 0.00 0.03 0.51 0.32
-2.0: 0.86 0.34 0.17 0.18 0.00 0.03 0.57 0.28
-1.8: 0.86 0.34 0.15 0.21 0.00 0.03 0.60 0.26
-1.6: 0.83 0.31 0.15 0.22 0.00 0.03 0.62 0.21
-1.4: 0.82 0.30 0.14 0.25 0.00 0.03 0.64 0.18
-1.2: 0.72 0.23 0.12 0.27 0.00 0.01 0.54 0.18
-1.0: 0.65 0.19 0.10 0.27 0.00 0.01 0.37 0.28
-0.8: 0.52 0.14 0.06 0.25 0.00 0.01 0.24 0.27
-0.6: 0.80 0.17 0.06 0.48 0.00 0.01 0.23 0.57
-0.4: 0.50 0.15 0.05 0.24 0.00 0.01 0.30 0.20
-0.2: 0.29 0.12 0.02 0.11 0.00 0.00 0.29 0.01
0.0: 0.13 0.06 0.01 0.05 0.00 0.00 0.13 0.00
0.2: 0.01 0.00 0.00 0.00 0.00 0.00 0.01 0.00
1.0: 0.01 0.00 0.00 0.00 0.00 0.00 0.01 0.00
1.2: 0.05 0.01 0.02 0.00 0.00 0.00 0.05 0.00
1.4: 0.18 0.03 0.09 0.01 0.00 0.00 0.13 0.04
1.6: 0.44 0.06 0.26 0.03 0.00 0.00 0.18 0.26
1.8: 0.76 0.10 0.50 0.05 0.00 0.00 0.24 0.52
2.0: 0.97 0.13 0.65 0.07 0.00 0.00 0.31 0.66
2.2: 0.96 0.15 0.61 0.06 0.01 0.01 0.35 0.61
2.4: 0.87 0.15 0.57 0.04 0.00 0.00 0.29 0.58
2.6: 0.80 0.17 0.50 0.04 0.00 0.00 0.31 0.48
2.8: 0.43 0.09 0.24 0.04 0.00 0.00 0.13 0.29
3.0: 0.26 0.05 0.10 0.06 0.00 0.00 0.03 0.23
3.2: 0.38 0.07 0.10 0.14 0.00 0.00 0.02 0.36
3.4: 0.48 0.09 0.15 0.15 0.00 0.01 0.04 0.44
3.6: 0.46 0.10 0.21 0.07 0.00 0.01 0.05 0.41
3.8: 0.55 0.13 0.28 0.04 0.01 0.01 0.08 0.47
4.0: 0.51 0.14 0.26 0.02 0.00 0.01 0.09 0.42
4.2: 0.41 0.12 0.18 0.01 0.00 0.01 0.13 0.28
4.4: 0.16 0.05 0.05 0.00 0.00 0.01 0.06 0.10
4.6: 0.11 0.03 0.03 0.00 0.00 0.00 0.00 0.10
4.8: 0.16 0.05 0.05 0.00 0.00 0.01 0.00 0.16
5.0: 0.07 0.02 0.02 0.00 0.00 0.00 0.00 0.07
5.8: 0.04 0.01 0.00 0.00 0.01 0.00 0.04 0.00
6.0: 0.09 0.01 0.00 0.00 0.02 0.00 0.06 0.03
6.2: 0.16 0.03 0.01 0.00 0.04 0.00 0.10 0.06
6.4: 0.19 0.03 0.01 0.00 0.06 0.00 0.09 0.10
6.6: 0.12 0.02 0.00 0.00 0.04 0.00 0.03 0.10
6.8: 0.06 0.01 0.00 0.00 0.02 0.00 0.04 0.03
7.0: 0.05 0.01 0.00 0.00 0.01 0.00 0.04 0.02
7.2: 0.07 0.01 0.00 0.00 0.01 0.00 0.06 0.01
7.4: 0.11 0.02 0.00 0.00 0.01 0.00 0.06 0.05
7.6: 0.12 0.02 0.00 0.00 0.02 0.00 0.05 0.07
7.8: 0.15 0.02 0.00 0.00 0.03 0.00 0.09 0.06
8.0: 0.18 0.03 0.00 0.00 0.04 0.00 0.09 0.09
8.2: 0.17 0.03 0.00 0.00 0.03 0.00 0.09 0.08
8.4: 0.20 0.03 0.00 0.00 0.04 0.00 0.11 0.09
8.6: 0.26 0.04 0.00 0.00 0.06 0.00 0.15 0.11
8.8: 0.22 0.04 0.00 0.00 0.05 0.00 0.10 0.13
9.0: 0.21 0.03 0.00 0.00 0.05 0.00 0.11 0.10
9.2: 0.16 0.03 0.00 0.00 0.04 0.00 0.07 0.10
9.4: 0.18 0.03 0.00 0.00 0.03 0.00 0.08 0.10
9.6: 0.13 0.02 0.00 0.00 0.02 0.00 0.07 0.06
9.8: 0.13 0.02 0.00 0.00 0.02 0.00 0.06 0.07
10.0: 0.13 0.02 0.00 0.00 0.02 0.00 0.07 0.06
10.2: 0.16 0.02 0.00 0.00 0.02 0.00 0.09 0.07

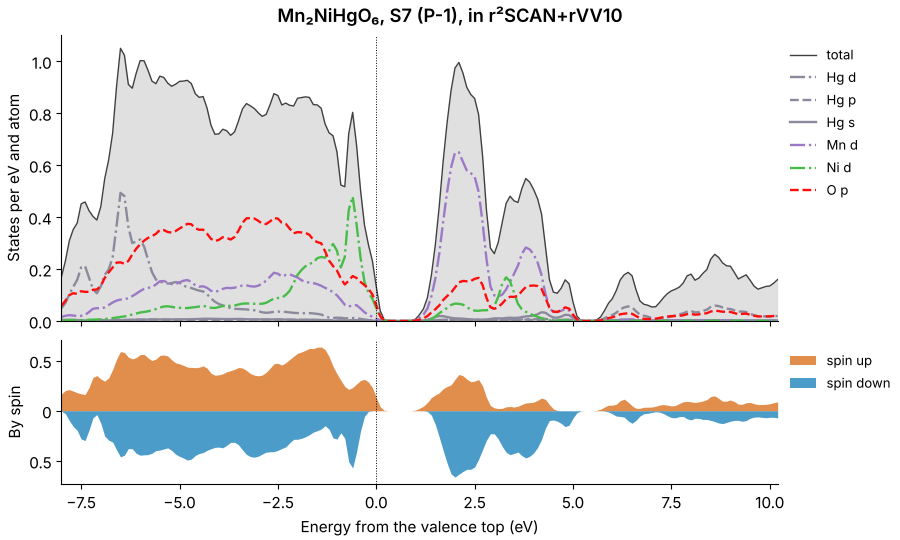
Density of states of S7, smeared by 0.1 eV. The gap on the k-mesh is 1.13 eV. The valence top has most weight on O p, and the conduction bottom on Mn d. No bands along a path were calculated for this cell of 60 atoms.

S9, an ordered state, has 40 atoms in the cell that was calculated.
Its relaxation, from the learned potential's structure, with the volume in Å³/atom, the pressure in GPa, the largest force in eV/Å and the energy in meV/atom above the last step's:
10.452 +0.84 0.358 +1.92
10.526 -0.02 0.121 +0.43
10.521 -0.10 0.044 +0.04
10.518 +0.05 0.008 0.00
10.518 -0.03 0.012 0.00
10.515 -0.11 0.008 0.00
Relaxed:
P-1; a 5.004, b 5.006, c 19.592, α 90.2, β 97.2, γ 120.0
Mn 2i 0.407 0.458 0.863
Mn 2i 0.924 0.207 0.133
Mn 2i 0.741 0.618 0.360
Mn 2i 0.586 0.045 0.630
Ni 2i 0.675 0.091 0.764
Ni 2i 0.011 0.252 0.265
Hg 2i 0.190 0.841 0.032
Hg 2i 0.853 0.677 0.529
O 2i 0.321 0.078 0.689
O 2i 0.655 0.241 0.189
O 2i 0.282 0.532 0.189
O 2i 0.054 0.095 0.811
O 2i 0.821 0.456 0.079
O 2i 0.777 0.744 0.921
O 2i 0.620 0.853 0.080
O 2i 0.942 0.370 0.689
O 2i 0.388 0.252 0.311
O 2i 0.484 0.303 0.579
O 2i 0.104 0.903 0.421
O 2i 0.278 0.685 0.579
Mn has 6 O at 1.85–1.95 Å; Ni has 6 O at 1.99–2.15 Å; Hg has 4 or 6 O at 2.19–2.61 Å (uncounted ones from 2.66).
By those neighbours, the Mn polyhedra share edges with one another and form sheets; the Ni polyhedra share edges with one another and form sheets; the Hg polyhedra share edges with one another and form isolated groups and sheets. All the bonds between cations and anions together form a three-dimensional network.

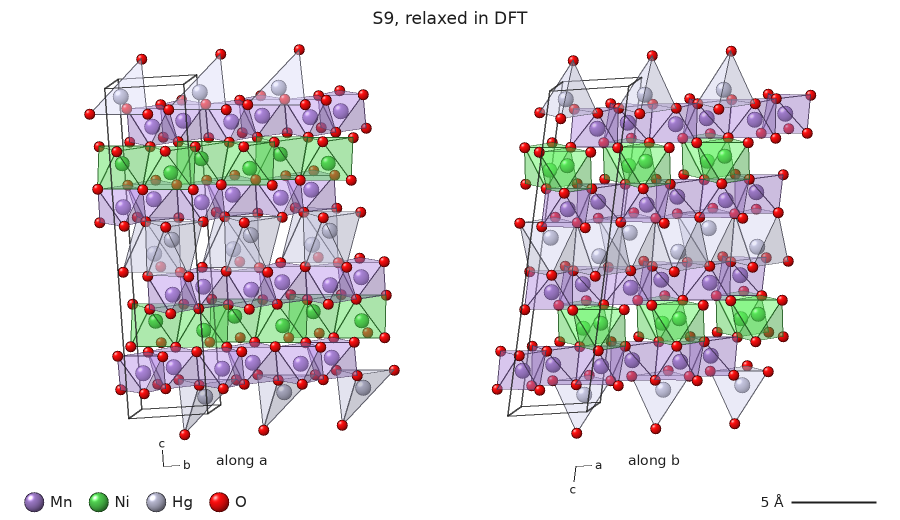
S9, relaxed in DFT, seen along a (left) and along b (right), with its conventional cell outlined. Polyhedra are drawn round Mn, Ni and Hg.

Volume 10.51 Å³/atom. Energy +7.4 meV/atom above DFT's lowest, where the learned potential had +8.1 above its own lowest of these.
On the final k-mesh, 5×6×2, the largest force is 0.008 eV/Å.
The gap is 1.21 eV, and the smallest direct one 1.28 eV.
The valence top lies at k = (0.400, 0.333, 0.000) in the calculated cell's axes in the up spin, and is 51% O p, 26% Ni d and 20% Mn d. Its inverse masses along x, y and z are 0.18, 0.23 and 0.23 per electron mass.
The conduction bottom lies at k = (0.000, 0.500, 0.000) in the calculated cell's axes in the down spin, and is 59% Mn d, 18% Hg s, 9% Ni d, 6% O p and 4% O s. Its inverse masses along x, y and z are 0.44, 0.38 and 0.23 per electron mass.
The net moment's size is 32.00 μB for the 40 atoms, with O 0.02 to 0.10, Mn 2.77 to 2.90 and Ni 1.66 in the atoms' spheres.
The relaxation and the bands in r²SCAN+rVV10 took 31098 s on 16 CPU cores (AMD EPYC).
The density of states per eV and atom, smeared by 0.1 eV, against the energy in eV from the valence top. An orbital's share counts only what lies in the atoms' spheres. Energies with no states are left out. Columns: total, O p, Mn d, Ni d, Hg p, Hg d, up, down.
-7.8: 0.04 0.01 0.00 0.00 0.00 0.01 0.04 0.00
-7.6: 0.30 0.09 0.03 0.00 0.00 0.08 0.29 0.01
-7.4: 0.58 0.16 0.04 0.00 0.00 0.21 0.39 0.19
-7.2: 0.81 0.22 0.06 0.00 0.00 0.32 0.43 0.39
-7.0: 0.89 0.23 0.07 0.01 0.00 0.36 0.49 0.41
-6.8: 0.84 0.22 0.07 0.01 0.00 0.34 0.41 0.43
-6.6: 0.73 0.20 0.07 0.01 0.00 0.26 0.44 0.30
-6.4: 0.75 0.22 0.07 0.01 0.00 0.25 0.38 0.36
-6.2: 0.82 0.25 0.08 0.02 0.00 0.25 0.43 0.39
-6.0: 0.96 0.28 0.10 0.03 0.00 0.32 0.55 0.41
-5.8: 0.98 0.28 0.11 0.04 0.00 0.32 0.55 0.43
-5.6: 0.97 0.32 0.14 0.07 0.00 0.22 0.63 0.34
-5.4: 0.87 0.33 0.13 0.06 0.00 0.14 0.49 0.39
-5.2: 0.74 0.28 0.11 0.05 0.00 0.12 0.40 0.34
-5.0: 0.71 0.28 0.11 0.04 0.00 0.11 0.35 0.36
-4.8: 0.88 0.37 0.14 0.04 0.00 0.13 0.38 0.51
-4.6: 0.85 0.35 0.14 0.05 0.00 0.13 0.37 0.48
-4.4: 0.82 0.34 0.12 0.06 0.00 0.11 0.39 0.42
-4.2: 0.80 0.33 0.13 0.05 0.00 0.10 0.43 0.37
-4.0: 0.56 0.22 0.10 0.04 0.00 0.07 0.35 0.21
-3.8: 0.72 0.29 0.14 0.06 0.00 0.07 0.42 0.30
-3.6: 0.78 0.33 0.15 0.07 0.00 0.06 0.43 0.35
-3.4: 0.80 0.36 0.14 0.06 0.00 0.05 0.42 0.38
-3.2: 0.88 0.39 0.19 0.07 0.00 0.04 0.50 0.38
-3.0: 0.88 0.40 0.18 0.07 0.00 0.04 0.46 0.41
-2.8: 0.90 0.42 0.17 0.09 0.01 0.03 0.46 0.44
-2.6: 0.88 0.40 0.17 0.11 0.01 0.03 0.53 0.35
-2.4: 0.82 0.37 0.15 0.11 0.01 0.03 0.46 0.36
-2.2: 0.88 0.38 0.16 0.15 0.01 0.03 0.50 0.38
-2.0: 0.83 0.36 0.13 0.16 0.00 0.04 0.45 0.38
-1.8: 0.91 0.37 0.14 0.20 0.01 0.05 0.52 0.39
-1.6: 0.97 0.37 0.14 0.25 0.01 0.05 0.59 0.37
-1.4: 0.80 0.30 0.12 0.22 0.01 0.04 0.57 0.23
-1.2: 0.65 0.24 0.13 0.17 0.01 0.03 0.56 0.09
-1.0: 0.93 0.30 0.13 0.35 0.01 0.03 0.56 0.37
-0.8: 0.72 0.23 0.08 0.31 0.00 0.02 0.36 0.37
-0.6: 0.73 0.19 0.07 0.40 0.00 0.01 0.31 0.42
-0.4: 0.65 0.20 0.07 0.30 0.00 0.01 0.36 0.29
-0.2: 0.23 0.10 0.04 0.06 0.00 0.00 0.22 0.01
0.0: 0.13 0.06 0.03 0.03 0.00 0.00 0.13 0.00
0.2: 0.01 0.00 0.00 0.00 0.00 0.00 0.01 0.00
1.2: 0.13 0.02 0.06 0.01 0.00 0.00 0.04 0.09
1.4: 0.24 0.05 0.10 0.01 0.00 0.00 0.10 0.14
1.6: 0.31 0.06 0.15 0.02 0.00 0.00 0.18 0.13
1.8: 0.61 0.10 0.34 0.07 0.00 0.00 0.28 0.33
2.0: 0.90 0.13 0.55 0.10 0.00 0.00 0.34 0.55
2.2: 0.84 0.12 0.56 0.06 0.00 0.00 0.24 0.60
2.4: 0.78 0.10 0.53 0.06 0.00 0.00 0.17 0.61
2.6: 0.73 0.12 0.49 0.04 0.00 0.00 0.21 0.52
2.8: 0.67 0.16 0.36 0.07 0.00 0.00 0.33 0.33
3.0: 0.58 0.12 0.27 0.13 0.00 0.00 0.15 0.43
3.2: 0.41 0.08 0.17 0.10 0.00 0.00 0.05 0.36
3.4: 0.31 0.07 0.13 0.06 0.00 0.00 0.06 0.25
3.6: 0.36 0.09 0.18 0.03 0.00 0.00 0.07 0.29
3.8: 0.40 0.09 0.20 0.03 0.00 0.00 0.07 0.33
4.0: 0.51 0.13 0.23 0.04 0.00 0.00 0.11 0.40
4.2: 0.48 0.13 0.23 0.02 0.00 0.00 0.08 0.40
4.4: 0.34 0.10 0.19 0.02 0.00 0.00 0.00 0.34
4.6: 0.29 0.09 0.12 0.01 0.00 0.00 0.00 0.29
4.8: 0.10 0.03 0.03 0.00 0.00 0.00 0.00 0.10
6.4: 0.01 0.00 0.00 0.00 0.00 0.00 0.01 0.00
6.6: 0.02 0.00 0.00 0.00 0.00 0.00 0.02 0.00
6.8: 0.03 0.00 0.00 0.00 0.00 0.00 0.02 0.01
7.0: 0.05 0.01 0.00 0.00 0.01 0.00 0.02 0.02
7.2: 0.06 0.01 0.00 0.00 0.01 0.00 0.04 0.02
7.4: 0.11 0.02 0.00 0.00 0.02 0.00 0.07 0.04
7.6: 0.14 0.02 0.00 0.00 0.03 0.00 0.07 0.07
7.8: 0.16 0.03 0.00 0.00 0.04 0.00 0.09 0.07
8.0: 0.17 0.03 0.00 0.00 0.04 0.00 0.10 0.08
8.2: 0.20 0.04 0.00 0.00 0.05 0.00 0.09 0.11
8.4: 0.19 0.04 0.00 0.00 0.04 0.00 0.11 0.08
8.6: 0.18 0.04 0.00 0.00 0.04 0.00 0.09 0.09
8.8: 0.21 0.04 0.00 0.00 0.05 0.00 0.10 0.11
9.0: 0.20 0.04 0.00 0.00 0.05 0.00 0.10 0.10
9.2: 0.18 0.03 0.00 0.00 0.04 0.00 0.09 0.09
9.4: 0.21 0.04 0.00 0.00 0.04 0.00 0.13 0.07
9.6: 0.20 0.03 0.00 0.00 0.04 0.00 0.10 0.10
9.8: 0.22 0.04 0.00 0.00 0.04 0.00 0.11 0.11
10.0: 0.17 0.03 0.00 0.00 0.03 0.00 0.09 0.09
10.2: 0.17 0.03 0.00 0.00 0.02 0.00 0.07 0.10
10.4: 0.17 0.03 0.00 0.00 0.02 0.00 0.09 0.09
10.6: 0.16 0.02 0.00 0.00 0.02 0.00 0.09 0.07

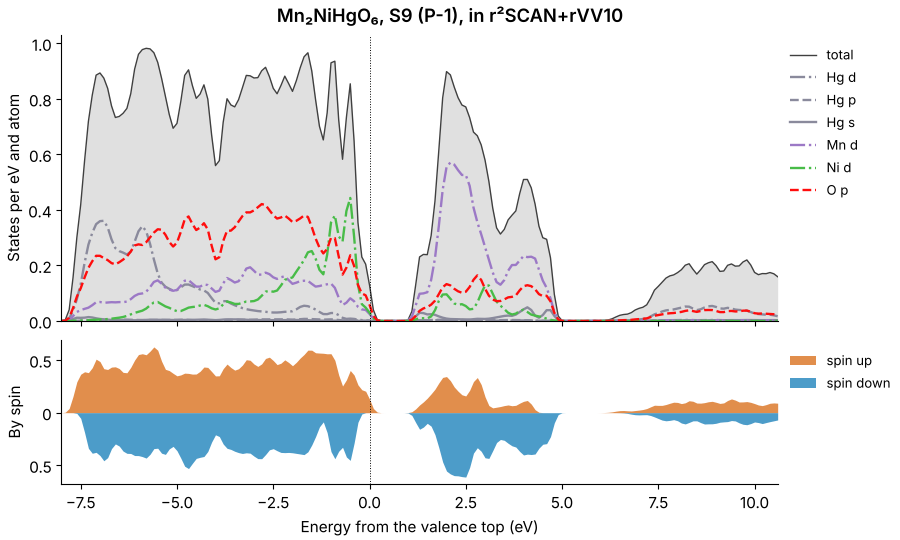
Density of states of S9, smeared by 0.1 eV. The gap on the k-mesh is 1.21 eV. The valence top has most weight on O p, and the conduction bottom on Mn d. No bands along a path were calculated for this cell of 40 atoms.
